# The electronic structure of Fe5Pd4O2F14, state by state

The nominal charges in Fe5Pd4O2F14 are Fe +2, Pd +2, O -2 and F -1. A search with a learned interatomic potential found its low states, of which a few were chosen to stand for the rest. The states were relaxed in DFT (VASP 6.6.1, r²SCAN+rVV10, PAW, a cutoff of 600 eV, no spin-orbit coupling and no U), keeping their symmetry. They were picked by the potential's energies, as the lowest states of the close polymorphs and of some unlike ones, so some low states are left out. The relaxations used a coarser k-mesh than the final energies and bands. Spins started parallel, so other magnetic orders weren't tried here. A structure is given by its space group, its conventional cell in Å and degrees, and one atom of each site, with its Wyckoff position and fractional coordinates. Wave vectors and meshes refer to the primitive cell that was calculated, which isn't always the one printed. An atom's neighbours are those within 1.2 times the distance of its nearest, with each distance scaled by the two atoms' covalent radii, and any within the sum of those radii.

S1, an ordered state, has 50 atoms in the cell that was calculated.
Its relaxation, from the learned potential's structure, with the volume in Å³/atom, the pressure in GPa, the largest force in eV/Å and the energy in meV/atom above the last step's:
14.209 +1.47 0.229 +5.93
13.957 +1.87 0.229 +4.05
13.729 +1.65 0.186 +2.01
13.729 +1.60 0.184 +2.01
13.517 +1.99 0.181 +1.75
13.491 -0.04 0.092 +0.25
13.736 -0.26 0.050 +0.15
13.689 -0.02 0.016 +0.02
13.608 +0.07 0.020 0.00
Relaxed:
C2/c; a 9.240, b 5.544, c 26.754, α 90.0, β 96.8, γ 90.0
Fe 8f 0.258 0.023 0.357
Fe 8f 0.133 0.497 0.427
Fe 4a 0.000 0.000 0.000
Pd 8f 0.250 0.815 0.749
Pd 4e 0.500 0.063 0.750
Pd 4e 0.000 0.939 0.250
O 8f 0.158 0.563 0.702
F 8f 0.410 0.805 0.517
F 8f 0.682 0.398 0.037
F 8f 0.943 0.180 0.058
F 8f 0.449 0.905 0.892
F 8f 0.265 0.280 0.096
F 8f 0.691 0.157 0.865
F 8f 0.559 0.559 0.824
Fe has 5 or 6 O/F at 1.88–1.99 Å; Pd has 2 O/F at 1.99–2.05 Å.
By those neighbours, the Fe polyhedra share corners with one another and form sheets; the Pd polyhedra share corners with one another and form isolated groups and sheets. All the bonds between cations and anions together form a three-dimensional network.

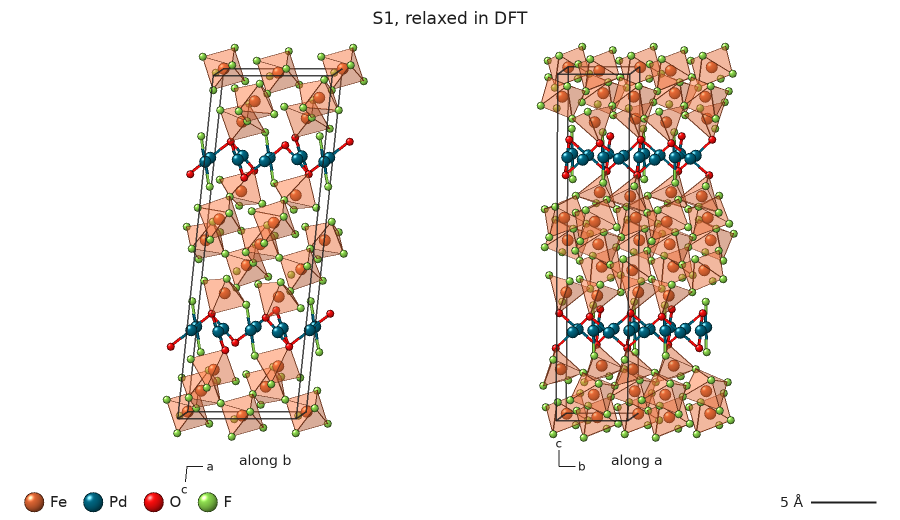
S1, relaxed in DFT, seen along b (left) and along a (right), with its conventional cell outlined. Polyhedra are drawn round Fe.

Volume 13.61 Å³/atom. Energy 0.0 meV/atom above DFT's lowest, where the learned potential had 0.0 above its own lowest of these.
On the final k-mesh, 7×7×2, the largest force is 0.034 eV/Å.
It is a metal, with 0.311 states per eV and atom at the Fermi level (0.021 up and 0.290 down), whose weight in the atoms' spheres is 67% Fe d, 25% Pd d and 4% F p.
The net moment's size is 47.43 μB for the 50 atoms, with O 0.11, F 0.07 to 0.18, Fe 4.09 to 4.26 and Pd -0.18 to -0.02 in the atoms' spheres.
The relaxation and the bands in r²SCAN+rVV10 took 23602 s on 16 CPU cores (AMD EPYC), not counting earlier runs of it.
The bands nearest the Fermi level, in eV from it, for the up spin:
Γ: -1.32 -1.32 -0.35 -0.35 -0.18 -0.18 -0.08 -0.08 0.84 0.84 1.04 1.04 1.10 1.10 2.58 2.63
C: -1.57 -1.57 -1.22 -1.21 -1.14 -1.13 -0.91 -0.91 -0.59 -0.59 -0.56 -0.56 0.46 0.46 3.57 3.57
C_2: -1.57 -1.57 -1.22 -1.21 -1.14 -1.13 -0.91 -0.91 -0.59 -0.59 -0.56 -0.56 0.46 0.46 3.57 3.57
Y_2: -1.60 -1.59 -1.54 -1.54 -1.32 -1.32 -1.31 -1.31 -1.21 -1.21 0.49 0.49 0.53 0.53 3.44 3.44
M_2: -1.59 -1.59 -1.54 -1.54 -1.32 -1.32 -1.31 -1.31 -1.21 -1.21 0.49 0.49 0.53 0.53 3.44 3.44
D: -1.58 -1.58 -1.22 -1.22 -1.13 -1.13 -0.90 -0.90 -0.58 -0.58 -0.57 -0.57 0.46 0.46 3.57 3.57
D_2: -1.58 -1.58 -1.22 -1.22 -1.13 -1.13 -0.90 -0.90 -0.58 -0.58 -0.57 -0.57 0.46 0.46 3.57 3.57
A: -1.32 -1.32 -0.35 -0.35 -0.18 -0.18 -0.08 -0.08 0.84 0.84 1.04 1.04 1.10 1.10 2.60 2.60
L_2: -1.54 -1.54 -1.50 -1.50 -1.35 -1.35 -1.31 -1.31 -1.13 -1.13 0.66 0.66 0.72 0.72 3.40 3.40
V_2: -1.54 -1.54 -1.50 -1.50 -1.35 -1.35 -1.31 -1.31 -1.13 -1.12 0.66 0.66 0.72 0.72 3.40 3.40
0.2 of the way from Γ to C: -1.32 -1.32 -0.49 -0.49 -0.34 -0.34 -0.29 -0.29 0.71 0.71 0.86 0.86 0.90 0.91 2.64 2.68
0.4 of the way from Γ to C: -1.30 -1.29 -0.91 -0.91 -0.85 -0.85 -0.76 -0.76 0.32 0.32 0.47 0.47 0.78 0.78 2.81 2.84
0.6 of the way from Γ to C: -1.49 -1.49 -1.43 -1.42 -1.19 -1.19 -1.13 -1.13 -0.06 -0.06 0.13 0.13 0.64 0.64 3.06 3.08
0.8 of the way from Γ to C: -1.56 -1.56 -1.27 -1.27 -1.23 -1.23 -1.11 -1.11 -0.43 -0.43 -0.21 -0.21 0.51 0.51 3.37 3.37
0.2 of the way from C_2 to Y_2: -1.51 -1.51 -1.21 -1.21 -1.17 -1.17 -1.07 -1.07 -0.79 -0.79 -0.28 -0.28 0.47 0.47 3.54 3.54
0.4 of the way from C_2 to Y_2: -1.45 -1.45 -1.27 -1.27 -1.21 -1.21 -1.20 -1.20 -0.98 -0.98 0.00 0.00 0.50 0.50 3.50 3.50
0.6 of the way from C_2 to Y_2: -1.44 -1.43 -1.39 -1.39 -1.25 -1.25 -1.25 -1.25 -1.15 -1.15 0.23 0.23 0.54 0.54 3.47 3.47
0.8 of the way from C_2 to Y_2: -1.58 -1.58 -1.40 -1.40 -1.34 -1.33 -1.29 -1.29 -1.20 -1.20 0.41 0.41 0.55 0.55 3.45 3.45
0.2 of the way from Y_2 to Γ: -1.38 -1.37 -1.31 -1.31 -1.26 -1.26 -1.24 -1.24 -1.11 -1.11 0.51 0.51 0.56 0.56 3.23 3.23
0.4 of the way from Y_2 to Γ: -1.41 -1.41 -1.30 -1.30 -1.02 -1.02 -0.83 -0.83 -0.53 -0.53 0.57 0.57 0.63 0.63 2.99 3.00
0.6 of the way from Y_2 to Γ: -1.34 -1.34 -0.84 -0.84 -0.64 -0.64 -0.45 -0.45 0.16 0.16 0.71 0.71 0.74 0.74 2.77 2.80
0.8 of the way from Y_2 to Γ: -1.34 -1.34 -0.47 -0.47 -0.30 -0.30 -0.18 -0.18 0.68 0.68 0.91 0.91 0.95 0.95 2.63 2.67
0.2 of the way from Γ to M_2: -1.34 -1.34 -0.47 -0.47 -0.30 -0.30 -0.18 -0.18 0.68 0.68 0.91 0.91 0.95 0.95 2.63 2.67
0.4 of the way from Γ to M_2: -1.34 -1.34 -0.84 -0.84 -0.64 -0.64 -0.45 -0.45 0.16 0.16 0.71 0.71 0.74 0.74 2.77 2.80
0.6 of the way from Γ to M_2: -1.41 -1.41 -1.30 -1.30 -1.02 -1.02 -0.83 -0.83 -0.53 -0.53 0.57 0.57 0.63 0.63 2.99 3.00
0.8 of the way from Γ to M_2: -1.38 -1.37 -1.31 -1.31 -1.26 -1.26 -1.24 -1.24 -1.11 -1.11 0.51 0.51 0.56 0.56 3.23 3.23
0.2 of the way from M_2 to D: -1.58 -1.58 -1.40 -1.40 -1.34 -1.34 -1.29 -1.29 -1.20 -1.20 0.40 0.40 0.55 0.55 3.45 3.45
0.4 of the way from M_2 to D: -1.43 -1.43 -1.39 -1.39 -1.25 -1.25 -1.24 -1.24 -1.14 -1.14 0.23 0.23 0.53 0.53 3.47 3.47
0.6 of the way from M_2 to D: -1.45 -1.45 -1.26 -1.26 -1.21 -1.21 -1.19 -1.19 -0.97 -0.97 -0.02 -0.02 0.50 0.50 3.50 3.50
0.8 of the way from M_2 to D: -1.52 -1.52 -1.21 -1.21 -1.16 -1.16 -1.05 -1.05 -0.77 -0.77 -0.31 -0.31 0.47 0.47 3.54 3.54
0.2 of the way from D_2 to A: -1.55 -1.55 -1.29 -1.29 -1.23 -1.23 -1.12 -1.12 -0.41 -0.41 -0.20 -0.20 0.52 0.52 3.36 3.36
0.4 of the way from D_2 to A: -1.48 -1.48 -1.42 -1.42 -1.19 -1.19 -1.12 -1.12 -0.04 -0.04 0.14 0.14 0.65 0.65 3.06 3.06
0.6 of the way from D_2 to A: -1.30 -1.30 -0.90 -0.90 -0.84 -0.84 -0.75 -0.75 0.33 0.33 0.48 0.48 0.78 0.78 2.82 2.82
0.8 of the way from D_2 to A: -1.32 -1.32 -0.49 -0.49 -0.34 -0.34 -0.28 -0.28 0.71 0.71 0.86 0.86 0.91 0.91 2.66 2.66
0.2 of the way from A to Γ: -1.32 -1.32 -0.35 -0.35 -0.18 -0.18 -0.08 -0.08 0.84 0.84 1.04 1.04 1.10 1.10 2.60 2.61
0.4 of the way from A to Γ: -1.32 -1.32 -0.35 -0.35 -0.18 -0.18 -0.08 -0.08 0.84 0.84 1.04 1.04 1.10 1.10 2.59 2.62
0.6 of the way from A to Γ: -1.32 -1.32 -0.35 -0.35 -0.18 -0.18 -0.08 -0.08 0.84 0.84 1.04 1.04 1.10 1.10 2.58 2.62
0.8 of the way from A to Γ: -1.32 -1.32 -0.35 -0.35 -0.18 -0.18 -0.08 -0.08 0.84 0.84 1.04 1.04 1.10 1.10 2.58 2.63
0.2 of the way from L_2 to Γ: -1.52 -1.52 -1.36 -1.36 -1.27 -1.26 -1.13 -1.13 -1.12 -1.12 0.67 0.67 0.74 0.74 3.17 3.18
0.4 of the way from L_2 to Γ: -1.38 -1.38 -1.22 -1.22 -1.08 -1.08 -0.81 -0.81 -0.61 -0.61 0.69 0.70 0.79 0.79 2.95 2.96
0.6 of the way from L_2 to Γ: -1.33 -1.33 -0.78 -0.78 -0.66 -0.66 -0.49 -0.49 0.12 0.12 0.76 0.76 0.87 0.87 2.76 2.78
0.8 of the way from L_2 to Γ: -1.33 -1.33 -0.46 -0.46 -0.29 -0.29 -0.22 -0.22 0.71 0.71 0.88 0.88 0.99 0.99 2.63 2.67
0.2 of the way from Γ to V_2: -1.33 -1.33 -0.46 -0.46 -0.29 -0.29 -0.22 -0.22 0.71 0.71 0.88 0.88 0.99 0.99 2.62 2.67
0.4 of the way from Γ to V_2: -1.33 -1.33 -0.78 -0.78 -0.66 -0.66 -0.49 -0.49 0.12 0.12 0.76 0.76 0.87 0.87 2.75 2.78
0.6 of the way from Γ to V_2: -1.38 -1.38 -1.22 -1.22 -1.08 -1.08 -0.81 -0.81 -0.61 -0.61 0.69 0.70 0.79 0.79 2.95 2.96
0.8 of the way from Γ to V_2: -1.52 -1.52 -1.36 -1.36 -1.26 -1.26 -1.13 -1.13 -1.12 -1.12 0.67 0.67 0.74 0.74 3.17 3.18
The bands nearest the Fermi level, in eV from it, for the down spin:
Γ: -0.29 -0.29 -0.23 -0.20 -0.20 -0.19 -0.10 0.00 0.10 0.10 0.13 0.17 0.17 0.22 0.32 0.33
C: -1.40 -1.40 -1.10 -1.10 -0.80 -0.80 -0.78 -0.78 0.03 0.04 0.12 0.14 0.20 0.22 0.30 0.31
C_2: -1.40 -1.40 -1.10 -1.10 -0.80 -0.80 -0.78 -0.78 0.03 0.04 0.12 0.14 0.20 0.22 0.30 0.31
Y_2: -1.60 -1.59 -1.56 -1.56 -1.37 -1.37 0.03 0.04 0.12 0.14 0.15 0.16 0.19 0.21 0.30 0.32
M_2: -1.59 -1.59 -1.56 -1.56 -1.37 -1.37 0.04 0.04 0.13 0.13 0.15 0.15 0.20 0.20 0.31 0.31
D: -1.39 -1.39 -1.08 -1.08 -0.82 -0.82 -0.76 -0.76 0.04 0.04 0.13 0.13 0.21 0.21 0.31 0.31
D_2: -1.39 -1.39 -1.08 -1.08 -0.82 -0.82 -0.76 -0.76 0.04 0.04 0.13 0.13 0.21 0.21 0.31 0.31
A: -0.29 -0.29 -0.22 -0.22 -0.20 -0.20 -0.05 -0.05 0.10 0.10 0.17 0.17 0.18 0.18 0.32 0.32
L_2: -1.48 -1.48 -1.43 -1.43 -1.37 -1.37 -0.14 -0.10 -0.01 0.07 0.18 0.22 0.26 0.28 0.33 0.36
V_2: -1.48 -1.48 -1.43 -1.43 -1.37 -1.37 -0.14 -0.09 -0.03 0.08 0.17 0.23 0.25 0.26 0.35 0.37
0.2 of the way from Γ to C: -0.47 -0.47 -0.41 -0.41 -0.25 -0.23 -0.09 -0.01 0.06 0.13 0.13 0.17 0.21 0.26 0.26 0.33
0.4 of the way from Γ to C: -1.04 -1.04 -0.87 -0.87 -0.33 -0.32 -0.07 -0.01 0.00 0.10 0.17 0.18 0.19 0.23 0.29 0.29
0.6 of the way from Γ to C: -1.38 -1.38 -1.32 -1.32 -0.48 -0.48 -0.17 -0.17 0.01 0.03 0.16 0.18 0.23 0.24 0.26 0.28
0.8 of the way from Γ to C: -1.48 -1.48 -1.31 -1.31 -0.73 -0.73 -0.44 -0.44 0.05 0.07 0.10 0.15 0.19 0.23 0.27 0.30
0.2 of the way from C_2 to Y_2: -1.42 -1.42 -1.25 -1.25 -0.96 -0.96 -0.53 -0.53 0.03 0.03 0.14 0.15 0.20 0.22 0.32 0.32
0.4 of the way from C_2 to Y_2: -1.42 -1.42 -1.42 -1.42 -1.16 -1.16 -0.29 -0.29 0.04 0.05 0.14 0.16 0.19 0.22 0.32 0.32
0.6 of the way from C_2 to Y_2: -1.51 -1.50 -1.41 -1.41 -1.34 -1.34 -0.11 -0.10 0.08 0.08 0.15 0.17 0.19 0.22 0.31 0.32
0.8 of the way from C_2 to Y_2: -1.55 -1.55 -1.54 -1.54 -1.38 -1.38 0.00 0.01 0.11 0.12 0.15 0.16 0.19 0.21 0.30 0.32
0.2 of the way from Y_2 to Γ: -1.44 -1.44 -1.36 -1.36 -1.34 -1.34 0.03 0.03 0.11 0.11 0.15 0.16 0.19 0.22 0.26 0.28
0.4 of the way from Y_2 to Γ: -1.25 -1.25 -0.95 -0.95 -0.78 -0.78 0.01 0.02 0.07 0.10 0.15 0.16 0.18 0.19 0.25 0.29
0.6 of the way from Y_2 to Γ: -0.78 -0.78 -0.57 -0.57 -0.30 -0.30 -0.01 0.02 0.06 0.13 0.17 0.17 0.20 0.22 0.23 0.23
0.8 of the way from Y_2 to Γ: -0.42 -0.42 -0.30 -0.30 -0.23 -0.20 -0.07 0.01 0.09 0.13 0.15 0.17 0.18 0.23 0.28 0.33
0.2 of the way from Γ to M_2: -0.42 -0.42 -0.30 -0.30 -0.23 -0.20 -0.07 0.01 0.09 0.13 0.15 0.17 0.18 0.23 0.28 0.33
0.4 of the way from Γ to M_2: -0.78 -0.78 -0.57 -0.57 -0.30 -0.30 -0.02 0.03 0.06 0.12 0.16 0.18 0.21 0.22 0.23 0.23
0.6 of the way from Γ to M_2: -1.25 -1.25 -0.95 -0.95 -0.78 -0.78 0.01 0.02 0.07 0.10 0.16 0.16 0.18 0.19 0.24 0.29
0.8 of the way from Γ to M_2: -1.44 -1.44 -1.36 -1.36 -1.34 -1.34 0.03 0.03 0.10 0.12 0.15 0.16 0.20 0.21 0.27 0.29
0.2 of the way from M_2 to D: -1.55 -1.55 -1.54 -1.54 -1.38 -1.38 0.00 0.00 0.11 0.11 0.15 0.15 0.20 0.20 0.31 0.31
0.4 of the way from M_2 to D: -1.50 -1.50 -1.41 -1.41 -1.33 -1.33 -0.11 -0.11 0.08 0.08 0.15 0.15 0.20 0.20 0.31 0.31
0.6 of the way from M_2 to D: -1.42 -1.42 -1.41 -1.41 -1.14 -1.14 -0.31 -0.31 0.05 0.05 0.15 0.15 0.21 0.21 0.32 0.32
0.8 of the way from M_2 to D: -1.42 -1.42 -1.24 -1.24 -0.94 -0.94 -0.56 -0.56 0.03 0.03 0.14 0.14 0.21 0.21 0.32 0.32
0.2 of the way from D_2 to A: -1.49 -1.49 -1.32 -1.32 -0.72 -0.72 -0.43 -0.43 0.06 0.06 0.13 0.13 0.21 0.21 0.29 0.29
0.4 of the way from D_2 to A: -1.38 -1.38 -1.31 -1.31 -0.48 -0.48 -0.17 -0.17 0.02 0.02 0.17 0.17 0.24 0.24 0.27 0.27
0.6 of the way from D_2 to A: -1.03 -1.03 -0.86 -0.86 -0.32 -0.32 -0.05 -0.05 0.05 0.05 0.18 0.18 0.21 0.21 0.29 0.29
0.8 of the way from D_2 to A: -0.47 -0.47 -0.40 -0.40 -0.24 -0.24 -0.06 -0.06 0.11 0.11 0.14 0.14 0.22 0.22 0.31 0.31
0.2 of the way from A to Γ: -0.29 -0.29 -0.22 -0.21 -0.20 -0.20 -0.06 -0.04 0.10 0.10 0.16 0.17 0.17 0.19 0.32 0.32
0.4 of the way from A to Γ: -0.29 -0.29 -0.23 -0.20 -0.20 -0.20 -0.08 -0.03 0.10 0.10 0.15 0.17 0.17 0.21 0.32 0.32
0.6 of the way from A to Γ: -0.29 -0.29 -0.23 -0.20 -0.20 -0.20 -0.09 -0.01 0.10 0.10 0.14 0.17 0.17 0.21 0.32 0.32
0.8 of the way from A to Γ: -0.29 -0.29 -0.23 -0.20 -0.20 -0.19 -0.09 -0.01 0.10 0.10 0.13 0.17 0.17 0.22 0.32 0.33
0.2 of the way from L_2 to Γ: -1.43 -1.43 -1.39 -1.39 -1.24 -1.24 -0.14 -0.10 -0.01 0.06 0.18 0.23 0.24 0.27 0.32 0.34
0.4 of the way from L_2 to Γ: -1.23 -1.23 -1.00 -1.00 -0.89 -0.88 -0.14 -0.08 0.01 0.05 0.16 0.21 0.23 0.28 0.29 0.30
0.6 of the way from L_2 to Γ: -0.76 -0.76 -0.62 -0.62 -0.41 -0.40 -0.11 -0.01 0.02 0.09 0.14 0.19 0.21 0.21 0.25 0.30
0.8 of the way from L_2 to Γ: -0.40 -0.40 -0.35 -0.35 -0.25 -0.22 -0.09 0.00 0.07 0.12 0.14 0.17 0.19 0.24 0.28 0.33
0.2 of the way from Γ to V_2: -0.40 -0.40 -0.35 -0.35 -0.25 -0.22 -0.09 0.00 0.07 0.12 0.14 0.17 0.19 0.24 0.28 0.33
0.4 of the way from Γ to V_2: -0.76 -0.76 -0.62 -0.62 -0.41 -0.41 -0.11 -0.02 0.02 0.09 0.14 0.18 0.21 0.22 0.25 0.30
0.6 of the way from Γ to V_2: -1.23 -1.23 -1.00 -1.00 -0.89 -0.89 -0.14 -0.08 0.01 0.05 0.17 0.20 0.23 0.28 0.28 0.31
0.8 of the way from Γ to V_2: -1.43 -1.43 -1.39 -1.39 -1.24 -1.24 -0.14 -0.09 -0.02 0.07 0.17 0.24 0.24 0.26 0.32 0.35
The density of states per eV and atom, smeared by 0.1 eV, against the energy in eV from the Fermi level. An orbital's share counts only what lies in the atoms' spheres. Energies with no states are left out. Columns: total, O p, F p, Fe d, Pd d, up, down.
-8.0: 0.42 0.04 0.17 0.10 0.02 0.34 0.08
-7.8: 0.62 0.07 0.24 0.12 0.03 0.40 0.21
-7.6: 0.83 0.06 0.36 0.17 0.04 0.52 0.31
-7.4: 0.88 0.06 0.39 0.19 0.04 0.57 0.32
-7.2: 0.83 0.09 0.31 0.18 0.05 0.53 0.29
-7.0: 0.90 0.09 0.35 0.21 0.05 0.52 0.38
-6.8: 1.11 0.07 0.52 0.26 0.03 0.52 0.60
-6.6: 1.15 0.06 0.56 0.26 0.03 0.52 0.63
-6.4: 1.00 0.05 0.48 0.23 0.02 0.46 0.54
-6.2: 0.77 0.04 0.38 0.16 0.02 0.27 0.50
-6.0: 0.71 0.06 0.34 0.11 0.04 0.26 0.45
-5.8: 0.68 0.05 0.34 0.10 0.04 0.27 0.41
-5.6: 0.81 0.05 0.41 0.14 0.05 0.43 0.39
-5.4: 0.96 0.06 0.48 0.15 0.07 0.54 0.43
-5.2: 1.10 0.06 0.58 0.13 0.08 0.55 0.55
-5.0: 1.21 0.05 0.69 0.13 0.09 0.64 0.57
-4.8: 1.25 0.03 0.75 0.13 0.10 0.70 0.55
-4.6: 1.33 0.02 0.81 0.15 0.11 0.79 0.54
-4.4: 1.44 0.02 0.86 0.19 0.12 0.77 0.67
-4.2: 1.63 0.02 1.01 0.22 0.12 0.74 0.89
-4.0: 1.38 0.03 0.80 0.21 0.13 0.71 0.68
-3.8: 0.72 0.02 0.31 0.18 0.11 0.54 0.18
-3.6: 0.53 0.02 0.17 0.16 0.11 0.44 0.09
-3.4: 0.44 0.01 0.11 0.12 0.13 0.34 0.10
-3.2: 0.53 0.02 0.11 0.12 0.21 0.39 0.14
-3.0: 0.51 0.01 0.09 0.09 0.23 0.36 0.15
-2.8: 0.56 0.01 0.10 0.09 0.27 0.35 0.21
-2.6: 0.59 0.01 0.10 0.08 0.31 0.37 0.22
-2.4: 0.46 0.01 0.08 0.08 0.23 0.33 0.14
-2.2: 0.50 0.01 0.09 0.09 0.24 0.32 0.19
-2.0: 0.66 0.02 0.07 0.06 0.40 0.31 0.36
-1.8: 0.79 0.03 0.06 0.06 0.52 0.45 0.33
-1.6: 0.66 0.03 0.03 0.03 0.47 0.33 0.33
-1.4: 0.72 0.03 0.02 0.02 0.54 0.36 0.36
-1.2: 0.38 0.03 0.01 0.01 0.27 0.27 0.11
-1.0: 0.18 0.01 0.00 0.01 0.13 0.12 0.06
-0.8: 0.15 0.01 0.00 0.00 0.12 0.06 0.09
-0.6: 0.17 0.01 0.00 0.00 0.13 0.08 0.08
-0.4: 0.16 0.01 0.00 0.01 0.12 0.10 0.06
-0.2: 0.17 0.01 0.00 0.06 0.09 0.03 0.14
0.0: 0.27 0.01 0.01 0.17 0.06 0.01 0.26
0.2: 0.59 0.01 0.03 0.41 0.09 0.05 0.54
0.4: 0.82 0.02 0.05 0.57 0.12 0.10 0.73
0.6: 0.88 0.02 0.06 0.60 0.12 0.13 0.75
0.8: 0.64 0.02 0.04 0.42 0.10 0.11 0.53
1.0: 0.38 0.01 0.02 0.27 0.04 0.03 0.36
1.2: 0.41 0.01 0.03 0.31 0.02 0.00 0.40
1.4: 0.29 0.01 0.02 0.22 0.01 0.00 0.29
1.6: 0.28 0.01 0.03 0.22 0.01 0.00 0.28
1.8: 0.25 0.00 0.03 0.19 0.01 0.00 0.25
2.0: 0.21 0.00 0.03 0.16 0.00 0.00 0.21
2.2: 0.19 0.00 0.03 0.15 0.00 0.00 0.19
2.4: 0.19 0.00 0.03 0.14 0.00 0.00 0.19
2.6: 0.15 0.00 0.02 0.10 0.01 0.02 0.14
2.8: 0.14 0.01 0.02 0.07 0.02 0.04 0.11
3.0: 0.12 0.01 0.01 0.04 0.02 0.04 0.08
3.2: 0.11 0.01 0.01 0.01 0.03 0.06 0.05
3.4: 0.13 0.02 0.01 0.01 0.03 0.07 0.06
3.6: 0.15 0.02 0.01 0.01 0.04 0.07 0.08
3.8: 0.20 0.02 0.01 0.01 0.04 0.12 0.08
4.0: 0.19 0.02 0.01 0.01 0.03 0.07 0.12
4.2: 0.10 0.01 0.00 0.00 0.01 0.04 0.06
4.4: 0.14 0.02 0.00 0.00 0.02 0.08 0.06
4.6: 0.10 0.01 0.00 0.00 0.02 0.04 0.07
4.8: 0.08 0.00 0.00 0.00 0.01 0.07 0.02
5.0: 0.10 0.01 0.00 0.00 0.01 0.04 0.05
5.2: 0.08 0.00 0.00 0.00 0.01 0.05 0.04
5.4: 0.09 0.01 0.00 0.00 0.01 0.04 0.05
5.6: 0.06 0.00 0.00 0.00 0.00 0.04 0.02
5.8: 0.12 0.00 0.01 0.00 0.01 0.08 0.05
6.0: 0.11 0.00 0.01 0.00 0.01 0.07 0.04
6.2: 0.07 0.00 0.01 0.00 0.00 0.03 0.04
6.4: 0.11 0.00 0.01 0.00 0.01 0.05 0.06
6.6: 0.14 0.00 0.01 0.00 0.01 0.08 0.06
6.8: 0.13 0.00 0.01 0.00 0.01 0.09 0.04
7.0: 0.13 0.00 0.01 0.00 0.01 0.07 0.06
7.2: 0.14 0.00 0.01 0.00 0.01 0.08 0.07
7.4: 0.16 0.00 0.02 0.00 0.01 0.07 0.09
7.6: 0.17 0.00 0.02 0.00 0.01 0.09 0.08
7.8: 0.16 0.00 0.02 0.00 0.00 0.10 0.06
8.0: 0.18 0.00 0.02 0.00 0.00 0.11 0.08
8.2: 0.18 0.01 0.02 0.00 0.01 0.11 0.08
8.4: 0.22 0.01 0.02 0.00 0.01 0.11 0.11
8.6: 0.20 0.01 0.02 0.00 0.01 0.10 0.11
8.8: 0.26 0.01 0.03 0.00 0.01 0.13 0.13
9.0: 0.26 0.01 0.03 0.00 0.01 0.15 0.11
9.2: 0.25 0.01 0.02 0.00 0.01 0.13 0.12
9.4: 0.28 0.01 0.03 0.00 0.01 0.15 0.13
9.6: 0.27 0.01 0.03 0.00 0.01 0.14 0.13
9.8: 0.30 0.01 0.03 0.00 0.01 0.17 0.13
10.0: 0.32 0.01 0.03 0.00 0.01 0.16 0.16
10.2: 0.31 0.01 0.03 0.00 0.01 0.16 0.15
10.4: 0.30 0.00 0.03 0.00 0.01 0.15 0.16
10.6: 0.32 0.01 0.03 0.00 0.01 0.18 0.14
10.8: 0.33 0.00 0.03 0.00 0.01 0.17 0.15
11.0: 0.35 0.00 0.03 0.00 0.01 0.19 0.16
11.2: 0.36 0.00 0.03 0.00 0.01 0.19 0.17
11.4: 0.35 0.00 0.03 0.00 0.01 0.18 0.17
11.6: 0.30 0.00 0.03 0.00 0.01 0.15 0.15
11.8: 0.33 0.00 0.03 0.00 0.01 0.17 0.16
12.0: 0.37 0.00 0.04 0.00 0.01 0.19 0.19
12.2: 0.36 0.00 0.04 0.00 0.01 0.18 0.19
12.4: 0.37 0.00 0.04 0.01 0.01 0.19 0.18
12.6: 0.40 0.01 0.04 0.01 0.01 0.20 0.19
12.8: 0.37 0.00 0.03 0.01 0.01 0.19 0.18
13.0: 0.37 0.00 0.03 0.01 0.01 0.20 0.17
13.2: 0.35 0.00 0.03 0.01 0.01 0.17 0.18
13.4: 0.39 0.00 0.04 0.01 0.01 0.19 0.19
13.6: 0.40 0.00 0.04 0.01 0.01 0.21 0.19
13.8: 0.38 0.00 0.04 0.01 0.01 0.21 0.18
14.0: 0.41 0.00 0.04 0.01 0.01 0.21 0.20

S10, an ordered state, has 50 atoms in the cell that was calculated.
Its relaxation, from the learned potential's structure, with the volume in Å³/atom, the pressure in GPa, the largest force in eV/Å and the energy in meV/atom above the last step's:
14.279 +1.47 0.202 +4.37
14.012 +1.86 0.227 +2.95
13.790 +1.56 0.202 +1.50
13.744 -0.18 0.113 +0.46
13.744 -0.21 0.121 +0.39
13.967 -0.68 0.131 +0.53
13.805 +0.03 0.018 0.00
Relaxed:
P1; a 5.401, b 5.460, c 26.908, α 89.7, β 89.9, γ 60.4
Fe 0.200 0.944 0.389
Fe 0.874 0.596 0.096
Fe 0.200 0.945 0.889
Fe 0.874 0.597 0.597
Fe 0.841 0.616 0.317
Fe 0.502 0.270 0.743
Fe 0.841 0.618 0.818
Fe 0.188 0.922 0.168
Fe 0.503 0.268 0.242
Fe 0.188 0.924 0.668
Pd 0.314 0.770 0.996
Pd 0.813 0.269 0.493
Pd 0.813 0.270 0.993
Pd 0.314 0.769 0.496
Pd 0.813 0.770 0.990
Pd 0.305 0.269 0.493
Pd 0.814 0.770 0.490
Pd 0.305 0.270 0.993
O 0.666 0.594 0.040
O 0.992 0.945 0.447
O 0.667 0.593 0.540
O 0.991 0.946 0.946
F 0.370 0.524 0.184
F 0.353 0.030 0.720
F 0.371 0.526 0.684
F 0.094 0.692 0.858
F 0.619 0.511 0.274
F 0.012 0.852 0.109
F 0.973 0.323 0.647
F 0.591 0.687 0.876
F 0.120 0.514 0.267
F 0.350 0.030 0.220
F 0.092 0.692 0.358
F 0.973 0.321 0.146
F 0.517 0.853 0.628
F 0.325 0.198 0.920
F 0.590 0.686 0.375
F 0.856 0.021 0.709
F 0.855 0.018 0.209
F 0.627 0.015 0.801
F 0.118 0.515 0.766
F 0.326 0.196 0.420
F 0.616 0.515 0.775
F 0.627 0.013 0.300
F 0.027 0.218 0.339
F 0.253 0.341 0.066
F 0.027 0.219 0.839
F 0.011 0.854 0.609
F 0.252 0.342 0.566
F 0.517 0.851 0.128
Fe has 5 or 6 O/F at 1.88–2.00 Å; Pd has 2 O/F at 1.99–2.03 Å.
By those neighbours, the Fe polyhedra share corners with one another and form sheets; the Pd polyhedra share corners with one another and form isolated groups and sheets. All the bonds between cations and anions together form a three-dimensional network.

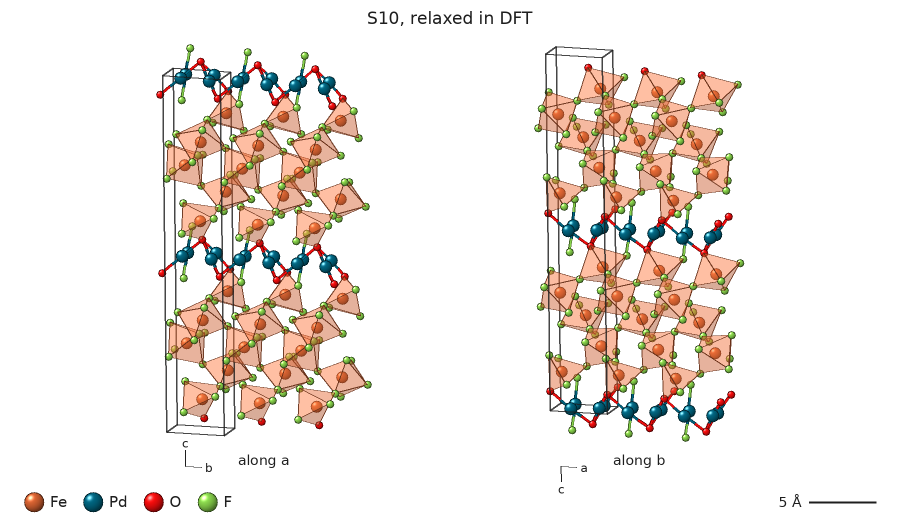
S10, relaxed in DFT, seen along a (left) and along b (right), with its conventional cell outlined. Polyhedra are drawn round Fe.

Volume 13.81 Å³/atom. Energy +7.4 meV/atom above DFT's lowest, where the learned potential had +4.9 above its own lowest of these.
On the final k-mesh, 7×7×2, the largest force is 0.053 eV/Å.
It is a metal, with 0.318 states per eV and atom at the Fermi level (0.021 up and 0.297 down), whose weight in the atoms' spheres is 67% Fe d, 25% Pd d and 4% F p.
The net moment's size is 47.43 μB for the 50 atoms, with O 0.10, F 0.07 to 0.19, Fe 4.08 to 4.27 and Pd -0.10 to -0.02 in the atoms' spheres.
The relaxation and the bands in r²SCAN+rVV10 took 26907 s on 16 CPU cores (AMD EPYC), not counting earlier runs of it.
The density of states per eV and atom, smeared by 0.1 eV, against the energy in eV from the Fermi level. An orbital's share counts only what lies in the atoms' spheres. Energies with no states are left out. Columns: total, O p, F p, Fe d, Pd d, up, down.
-8.0: 0.54 0.06 0.21 0.12 0.02 0.44 0.09
-7.8: 0.65 0.08 0.25 0.12 0.03 0.43 0.22
-7.6: 0.78 0.05 0.34 0.15 0.03 0.45 0.33
-7.4: 0.89 0.07 0.38 0.18 0.05 0.51 0.38
-7.2: 0.81 0.07 0.32 0.20 0.04 0.57 0.24
-7.0: 0.93 0.07 0.39 0.23 0.04 0.55 0.38
-6.8: 1.08 0.06 0.50 0.28 0.03 0.51 0.56
-6.6: 1.04 0.05 0.51 0.25 0.02 0.51 0.53
-6.4: 0.95 0.06 0.45 0.20 0.03 0.41 0.54
-6.2: 0.89 0.07 0.41 0.17 0.04 0.29 0.61
-6.0: 0.71 0.07 0.33 0.10 0.03 0.26 0.44
-5.8: 0.75 0.06 0.36 0.12 0.04 0.33 0.41
-5.6: 0.80 0.05 0.40 0.13 0.04 0.42 0.39
-5.4: 0.94 0.05 0.49 0.14 0.06 0.52 0.42
-5.2: 1.13 0.07 0.59 0.13 0.09 0.59 0.54
-5.0: 1.11 0.04 0.64 0.12 0.09 0.57 0.54
-4.8: 1.12 0.02 0.68 0.11 0.09 0.58 0.54
-4.6: 1.33 0.02 0.81 0.15 0.11 0.77 0.56
-4.4: 1.52 0.02 0.89 0.21 0.14 0.85 0.67
-4.2: 1.59 0.02 0.97 0.23 0.12 0.79 0.80
-4.0: 1.39 0.02 0.81 0.22 0.13 0.78 0.62
-3.8: 0.91 0.02 0.44 0.20 0.12 0.63 0.29
-3.6: 0.53 0.02 0.19 0.13 0.11 0.39 0.14
-3.4: 0.41 0.01 0.11 0.10 0.12 0.32 0.09
-3.2: 0.48 0.01 0.10 0.10 0.19 0.34 0.14
-3.0: 0.55 0.01 0.09 0.09 0.26 0.38 0.17
-2.8: 0.55 0.01 0.09 0.07 0.29 0.34 0.21
-2.6: 0.60 0.01 0.10 0.08 0.31 0.38 0.22
-2.4: 0.53 0.01 0.09 0.08 0.27 0.35 0.18
-2.2: 0.45 0.01 0.08 0.07 0.23 0.28 0.17
-2.0: 0.66 0.02 0.08 0.07 0.39 0.34 0.32
-1.8: 0.87 0.02 0.06 0.06 0.59 0.46 0.41
-1.6: 0.73 0.03 0.03 0.03 0.52 0.38 0.36
-1.4: 0.58 0.03 0.02 0.02 0.43 0.32 0.27
-1.2: 0.33 0.03 0.01 0.01 0.23 0.24 0.09
-1.0: 0.18 0.01 0.00 0.01 0.13 0.11 0.07
-0.8: 0.15 0.01 0.00 0.01 0.11 0.05 0.10
-0.6: 0.18 0.01 0.00 0.00 0.14 0.09 0.09
-0.4: 0.14 0.01 0.00 0.01 0.11 0.10 0.04
-0.2: 0.16 0.01 0.00 0.05 0.08 0.02 0.14
0.0: 0.29 0.01 0.01 0.19 0.06 0.01 0.28
0.2: 0.58 0.01 0.03 0.37 0.11 0.07 0.51
0.4: 0.85 0.02 0.05 0.59 0.12 0.09 0.76
0.6: 0.94 0.03 0.06 0.63 0.14 0.14 0.79
0.8: 0.61 0.02 0.04 0.41 0.09 0.09 0.52
1.0: 0.41 0.01 0.03 0.30 0.03 0.02 0.39
1.2: 0.41 0.01 0.03 0.31 0.02 0.00 0.41
1.4: 0.27 0.01 0.02 0.21 0.01 0.00 0.27
1.6: 0.21 0.00 0.02 0.16 0.01 0.00 0.21
1.8: 0.26 0.00 0.03 0.20 0.01 0.00 0.26
2.0: 0.17 0.00 0.02 0.12 0.00 0.00 0.17
2.2: 0.23 0.00 0.03 0.17 0.00 0.00 0.23
2.4: 0.17 0.00 0.03 0.13 0.00 0.00 0.17
2.6: 0.17 0.00 0.03 0.11 0.01 0.03 0.15
2.8: 0.18 0.01 0.03 0.09 0.02 0.04 0.14
3.0: 0.12 0.01 0.01 0.04 0.02 0.04 0.08
3.2: 0.12 0.01 0.01 0.01 0.03 0.07 0.05
3.4: 0.13 0.02 0.01 0.01 0.03 0.07 0.07
3.6: 0.15 0.02 0.01 0.01 0.04 0.08 0.08
3.8: 0.18 0.02 0.01 0.01 0.04 0.10 0.09
4.0: 0.17 0.02 0.01 0.01 0.03 0.07 0.10
4.2: 0.10 0.01 0.00 0.00 0.02 0.04 0.06
4.4: 0.14 0.02 0.00 0.00 0.02 0.07 0.07
4.6: 0.09 0.01 0.00 0.00 0.01 0.04 0.05
4.8: 0.10 0.01 0.00 0.00 0.01 0.06 0.03
5.0: 0.08 0.01 0.00 0.00 0.01 0.04 0.04
5.2: 0.08 0.00 0.00 0.00 0.01 0.04 0.04
5.4: 0.10 0.01 0.00 0.00 0.01 0.05 0.05
5.6: 0.07 0.00 0.00 0.00 0.00 0.05 0.02
5.8: 0.12 0.00 0.01 0.00 0.01 0.07 0.06
6.0: 0.10 0.00 0.01 0.00 0.01 0.07 0.04
6.2: 0.08 0.00 0.01 0.00 0.00 0.04 0.05
6.4: 0.14 0.00 0.01 0.00 0.01 0.07 0.08
6.6: 0.11 0.00 0.01 0.00 0.01 0.06 0.05
6.8: 0.15 0.00 0.01 0.00 0.01 0.09 0.06
7.0: 0.12 0.00 0.01 0.00 0.01 0.07 0.05
7.2: 0.16 0.00 0.01 0.00 0.01 0.08 0.08
7.4: 0.15 0.00 0.01 0.00 0.01 0.07 0.09
7.6: 0.15 0.00 0.01 0.00 0.00 0.08 0.08
7.8: 0.18 0.00 0.02 0.00 0.01 0.12 0.06
8.0: 0.19 0.01 0.02 0.00 0.01 0.11 0.08
8.2: 0.20 0.01 0.02 0.00 0.01 0.10 0.09
8.4: 0.24 0.01 0.02 0.00 0.01 0.13 0.11
8.6: 0.23 0.01 0.02 0.00 0.01 0.12 0.11
8.8: 0.23 0.01 0.02 0.00 0.01 0.10 0.13
9.0: 0.26 0.01 0.03 0.00 0.01 0.14 0.12
9.2: 0.25 0.01 0.02 0.00 0.01 0.14 0.10
9.4: 0.27 0.01 0.02 0.00 0.01 0.15 0.13
9.6: 0.32 0.01 0.03 0.00 0.01 0.17 0.15
9.8: 0.33 0.01 0.03 0.00 0.01 0.18 0.15
10.0: 0.31 0.01 0.03 0.00 0.01 0.16 0.15
10.2: 0.28 0.01 0.03 0.00 0.01 0.15 0.13
10.4: 0.32 0.01 0.03 0.00 0.01 0.17 0.16
10.6: 0.32 0.00 0.03 0.00 0.01 0.17 0.14
10.8: 0.34 0.00 0.03 0.00 0.01 0.18 0.16
11.0: 0.35 0.00 0.03 0.00 0.01 0.17 0.18

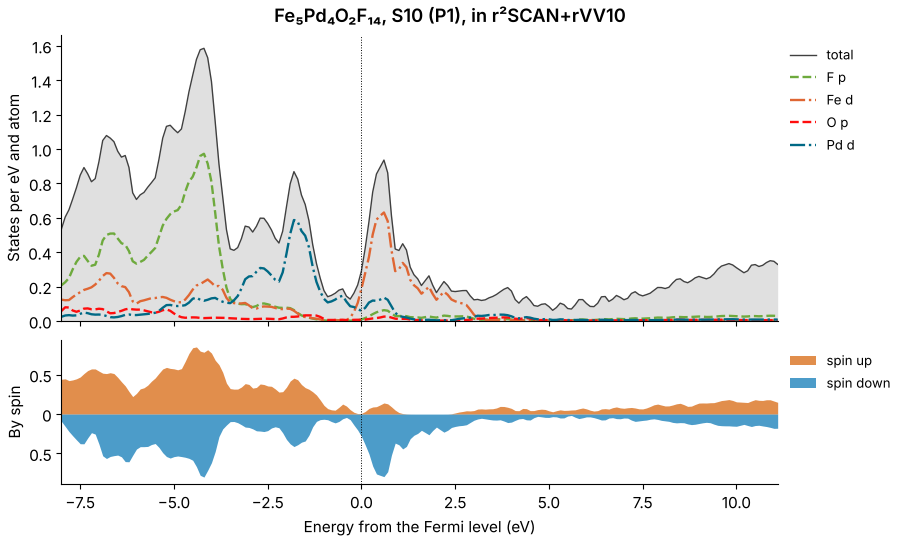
Density of states of S10, smeared by 0.1 eV. It is a metal. No bands along a path were calculated for this cell of 50 atoms.

S2, an ordered state, has 50 atoms in the cell that was calculated.
Its relaxation, from the learned potential's structure, with the volume in Å³/atom, the pressure in GPa, the largest force in eV/Å and the energy in meV/atom above the last step's:
14.241 +1.50 0.235 +5.79
13.994 +1.75 0.214 +4.11
13.994 +1.86 0.215 +4.11
13.750 +2.13 0.218 +3.07
13.548 +1.69 0.180 +1.60
13.612 -0.38 0.106 +0.38
13.710 -0.41 0.088 +0.40
13.612 -0.38 0.108 +0.34
13.820 -0.85 0.112 +0.63
13.622 +0.06 0.018 0.00
Relaxed:
P1; a 5.371, b 5.399, c 26.671, α 89.0, β 85.5, γ 62.1
Fe 0.872 0.957 0.386
Fe 0.569 0.576 0.100
Fe 0.371 0.958 0.886
Fe 0.068 0.576 0.600
Fe 0.525 0.622 0.316
Fe 0.720 0.266 0.743
Fe 0.024 0.623 0.816
Fe 0.916 0.910 0.171
Fe 0.221 0.266 0.243
Fe 0.415 0.910 0.670
Pd 0.471 0.767 0.993
Pd 0.469 0.267 0.493
Pd 0.971 0.267 0.993
Pd 0.969 0.767 0.493
Pd 0.970 0.767 0.993
Pd 0.969 0.267 0.493
Pd 0.469 0.767 0.493
Pd 0.470 0.267 0.993
O 0.776 0.596 0.041
O 0.663 0.938 0.445
O 0.274 0.596 0.541
O 0.165 0.938 0.946
F 0.146 0.515 0.185
F 0.671 0.990 0.706
F 0.646 0.515 0.685
F 0.279 0.703 0.851
F 0.269 0.543 0.280
F 0.661 0.831 0.135
F 0.253 0.298 0.647
F 0.765 0.703 0.878
F 0.811 0.478 0.260
F 0.630 0.055 0.226
F 0.780 0.701 0.351
F 0.754 0.298 0.147
F 0.675 0.831 0.608
F 0.473 0.223 0.919
F 0.266 0.702 0.378
F 0.129 0.055 0.726
F 0.172 0.989 0.206
F 0.794 0.018 0.801
F 0.311 0.478 0.760
F 0.972 0.223 0.419
F 0.769 0.543 0.780
F 0.295 0.018 0.301
F 0.687 0.234 0.339
F 0.468 0.310 0.067
F 0.186 0.235 0.839
F 0.161 0.830 0.635
F 0.966 0.311 0.567
F 0.176 0.830 0.108
Fe has 5 or 6 O/F at 1.88–1.99 Å; Pd has 2 O/F at 2.00–2.05 Å.
By those neighbours, the Fe polyhedra share corners with one another and form sheets; the Pd polyhedra share corners with one another and form isolated groups and sheets. All the bonds between cations and anions together form a three-dimensional network.

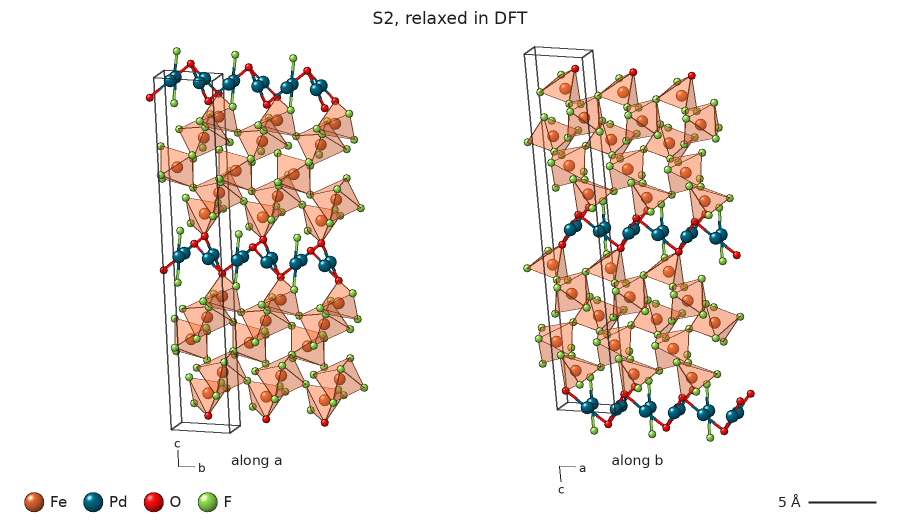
S2, relaxed in DFT, seen along a (left) and along b (right), with its conventional cell outlined. Polyhedra are drawn round Fe.

Volume 13.62 Å³/atom. Energy +0.7 meV/atom above DFT's lowest, where the learned potential had +0.2 above its own lowest of these.
On the final k-mesh, 7×7×2, the largest force is 0.036 eV/Å.
It is a metal, with 0.313 states per eV and atom at the Fermi level (0.022 up and 0.291 down), whose weight in the atoms' spheres is 67% Fe d, 25% Pd d and 4% F p.
The net moment's size is 47.42 μB for the 50 atoms, with O 0.11, F 0.07 to 0.18, Fe 4.09 to 4.26 and Pd -0.18 to -0.02 in the atoms' spheres.
The relaxation and the bands in r²SCAN+rVV10 took 30148 s on 16 CPU cores (AMD EPYC), not counting earlier runs of it.
The density of states per eV and atom, smeared by 0.1 eV, against the energy in eV from the Fermi level. An orbital's share counts only what lies in the atoms' spheres. Energies with no states are left out. Columns: total, O p, F p, Fe d, Pd d, up, down.
-8.0: 0.42 0.04 0.17 0.10 0.02 0.34 0.08
-7.8: 0.60 0.06 0.24 0.12 0.03 0.39 0.21
-7.6: 0.83 0.06 0.36 0.17 0.03 0.52 0.31
-7.4: 0.87 0.06 0.39 0.19 0.04 0.57 0.30
-7.2: 0.84 0.09 0.32 0.18 0.05 0.55 0.29
-7.0: 0.93 0.11 0.35 0.21 0.05 0.52 0.41
-6.8: 1.12 0.07 0.52 0.27 0.03 0.53 0.59
-6.6: 1.12 0.05 0.55 0.25 0.02 0.49 0.62
-6.4: 1.00 0.05 0.48 0.23 0.02 0.45 0.55
-6.2: 0.77 0.04 0.38 0.16 0.02 0.28 0.49
-6.0: 0.68 0.05 0.34 0.11 0.03 0.25 0.44
-5.8: 0.72 0.05 0.35 0.10 0.04 0.31 0.41
-5.6: 0.78 0.05 0.39 0.13 0.04 0.40 0.38
-5.4: 0.96 0.05 0.49 0.15 0.06 0.53 0.43
-5.2: 1.14 0.07 0.60 0.14 0.09 0.59 0.55
-5.0: 1.19 0.05 0.68 0.12 0.09 0.61 0.58
-4.8: 1.26 0.03 0.75 0.13 0.10 0.71 0.55
-4.6: 1.33 0.02 0.81 0.15 0.11 0.79 0.54
-4.4: 1.46 0.02 0.87 0.19 0.12 0.78 0.68
-4.2: 1.63 0.02 1.01 0.22 0.12 0.74 0.88
-4.0: 1.37 0.03 0.79 0.21 0.13 0.71 0.66
-3.8: 0.71 0.02 0.30 0.17 0.12 0.53 0.18
-3.6: 0.53 0.02 0.17 0.16 0.11 0.45 0.09
-3.4: 0.45 0.02 0.11 0.12 0.13 0.35 0.10
-3.2: 0.52 0.02 0.10 0.11 0.20 0.38 0.14
-3.0: 0.51 0.01 0.09 0.09 0.23 0.36 0.15
-2.8: 0.55 0.01 0.10 0.09 0.26 0.34 0.21
-2.6: 0.59 0.01 0.10 0.08 0.31 0.37 0.22
-2.4: 0.47 0.01 0.08 0.08 0.23 0.33 0.14
-2.2: 0.51 0.01 0.09 0.09 0.25 0.32 0.19
-2.0: 0.62 0.02 0.07 0.06 0.37 0.30 0.32
-1.8: 0.78 0.03 0.06 0.06 0.52 0.44 0.34
-1.6: 0.67 0.03 0.03 0.02 0.48 0.33 0.34
-1.4: 0.74 0.03 0.02 0.02 0.55 0.36 0.38
-1.2: 0.40 0.03 0.01 0.01 0.29 0.28 0.12
-1.0: 0.19 0.01 0.00 0.01 0.14 0.13 0.06
-0.8: 0.15 0.01 0.00 0.00 0.12 0.06 0.09
-0.6: 0.16 0.01 0.00 0.01 0.13 0.08 0.09
-0.4: 0.17 0.01 0.00 0.01 0.12 0.10 0.06
-0.2: 0.17 0.01 0.00 0.06 0.09 0.03 0.14
0.0: 0.28 0.01 0.01 0.17 0.06 0.01 0.26
0.2: 0.59 0.01 0.03 0.41 0.09 0.05 0.54
0.4: 0.82 0.02 0.05 0.57 0.12 0.10 0.73
0.6: 0.87 0.02 0.06 0.60 0.12 0.13 0.74
0.8: 0.65 0.02 0.04 0.43 0.10 0.11 0.54
1.0: 0.37 0.02 0.02 0.26 0.04 0.03 0.34
1.2: 0.39 0.01 0.03 0.30 0.02 0.00 0.39
1.4: 0.31 0.01 0.03 0.24 0.01 0.00 0.31
1.6: 0.29 0.01 0.03 0.22 0.01 0.00 0.29
1.8: 0.26 0.00 0.03 0.20 0.01 0.00 0.26
2.0: 0.20 0.00 0.02 0.15 0.00 0.00 0.20
2.2: 0.19 0.00 0.03 0.15 0.00 0.00 0.19
2.4: 0.19 0.00 0.03 0.14 0.00 0.00 0.19
2.6: 0.15 0.00 0.02 0.10 0.01 0.02 0.14
2.8: 0.14 0.01 0.02 0.07 0.02 0.04 0.11
3.0: 0.12 0.01 0.01 0.04 0.02 0.04 0.08
3.2: 0.11 0.01 0.01 0.01 0.03 0.06 0.05
3.4: 0.13 0.02 0.01 0.01 0.03 0.07 0.06
3.6: 0.15 0.02 0.01 0.01 0.04 0.07 0.08
3.8: 0.19 0.02 0.01 0.01 0.04 0.11 0.08
4.0: 0.18 0.02 0.01 0.01 0.03 0.07 0.11
4.2: 0.11 0.01 0.00 0.00 0.01 0.04 0.06
4.4: 0.14 0.02 0.00 0.00 0.02 0.08 0.06
4.6: 0.11 0.01 0.00 0.00 0.02 0.04 0.07
4.8: 0.08 0.00 0.00 0.00 0.01 0.07 0.02
5.0: 0.10 0.01 0.00 0.00 0.01 0.05 0.05
5.2: 0.09 0.00 0.00 0.00 0.01 0.05 0.04
5.4: 0.09 0.01 0.00 0.00 0.01 0.04 0.05
5.6: 0.06 0.00 0.00 0.00 0.00 0.04 0.02
5.8: 0.13 0.00 0.01 0.00 0.01 0.08 0.05
6.0: 0.11 0.00 0.01 0.00 0.01 0.07 0.04
6.2: 0.07 0.00 0.01 0.00 0.00 0.03 0.04
6.4: 0.11 0.00 0.01 0.00 0.01 0.05 0.07
6.6: 0.14 0.00 0.01 0.00 0.01 0.08 0.06
6.8: 0.13 0.00 0.01 0.00 0.01 0.09 0.04
7.0: 0.12 0.00 0.01 0.00 0.01 0.07 0.06
7.2: 0.14 0.00 0.01 0.00 0.01 0.08 0.07
7.4: 0.16 0.00 0.02 0.00 0.01 0.07 0.09
7.6: 0.16 0.00 0.02 0.00 0.01 0.09 0.07
7.8: 0.17 0.00 0.02 0.00 0.01 0.10 0.07
8.0: 0.17 0.00 0.02 0.00 0.00 0.10 0.07
8.2: 0.18 0.00 0.02 0.00 0.01 0.10 0.08
8.4: 0.22 0.01 0.02 0.00 0.01 0.12 0.11
8.6: 0.21 0.01 0.02 0.00 0.01 0.10 0.11
8.8: 0.25 0.01 0.03 0.00 0.01 0.13 0.12
9.0: 0.27 0.01 0.03 0.00 0.01 0.15 0.12
9.2: 0.26 0.01 0.03 0.00 0.01 0.15 0.12
9.4: 0.27 0.01 0.03 0.00 0.01 0.14 0.13
9.6: 0.28 0.01 0.03 0.00 0.01 0.15 0.13
9.8: 0.29 0.01 0.03 0.00 0.01 0.16 0.13
10.0: 0.31 0.01 0.03 0.00 0.01 0.15 0.16
10.2: 0.31 0.01 0.03 0.00 0.01 0.16 0.15
10.4: 0.32 0.00 0.03 0.00 0.01 0.17 0.15
10.6: 0.32 0.01 0.03 0.00 0.01 0.18 0.14
10.8: 0.32 0.00 0.03 0.00 0.01 0.17 0.15
11.0: 0.35 0.00 0.03 0.00 0.01 0.17 0.18
11.2: 0.32 0.00 0.03 0.00 0.01 0.15 0.17

S3, an ordered state, has 50 atoms in the cell that was calculated.
Its relaxation, from the learned potential's structure, with the volume in Å³/atom, the pressure in GPa, the largest force in eV/Å and the energy in meV/atom above the last step's:
14.428 +1.47 0.236 +5.23
14.141 +2.03 0.212 +3.87
13.885 +1.18 0.228 +2.19
14.056 -0.47 0.238 +1.30
14.183 -0.60 0.093 +0.87
14.032 +0.07 0.064 +0.44
14.032 +0.10 0.061 +0.44
13.794 +0.57 0.050 +0.52
13.933 -0.09 0.056 +0.06
13.931 -0.01 0.027 0.00
Relaxed:
P-1; a 5.356, b 5.363, c 27.332, α 85.0, β 85.0, γ 63.1
Fe 2i 0.272 0.220 0.862
Fe 2i 0.260 0.231 0.350
Fe 2i 0.863 0.873 0.929
Fe 1h 0.500 0.500 0.500
Fe 2i 0.867 0.876 0.424
Fe 1e 0.500 0.500 0.000
Pd 2i 0.049 0.450 0.243
Pd 2i 0.450 0.050 0.756
Pd 2i 0.050 0.951 0.243
Pd 2i 0.450 0.550 0.758
O 2i 0.888 0.789 0.197
O 2i 0.791 0.886 0.710
F 2i 0.893 0.282 0.016
F 2i 0.418 0.799 0.544
F 2i 0.820 0.227 0.536
F 2i 0.986 0.133 0.385
F 2i 0.583 0.783 0.965
F 2i 0.855 0.039 0.105
F 2i 0.423 0.065 0.623
F 2i 0.108 0.578 0.380
F 2i 0.616 0.265 0.942
F 2i 0.346 0.042 0.132
F 2i 0.508 0.387 0.314
F 2i 0.040 0.491 0.906
F 2i 0.754 0.620 0.462
F 2i 0.404 0.491 0.831
Fe has 5 or 6 O/F at 1.88–2.01 Å; Pd has 2 O/F at 1.98–2.04 Å.
By those neighbours, the Fe polyhedra share corners with one another and form sheets; the Pd polyhedra share corners with one another and form isolated groups and sheets. All the bonds between cations and anions together form a three-dimensional network.

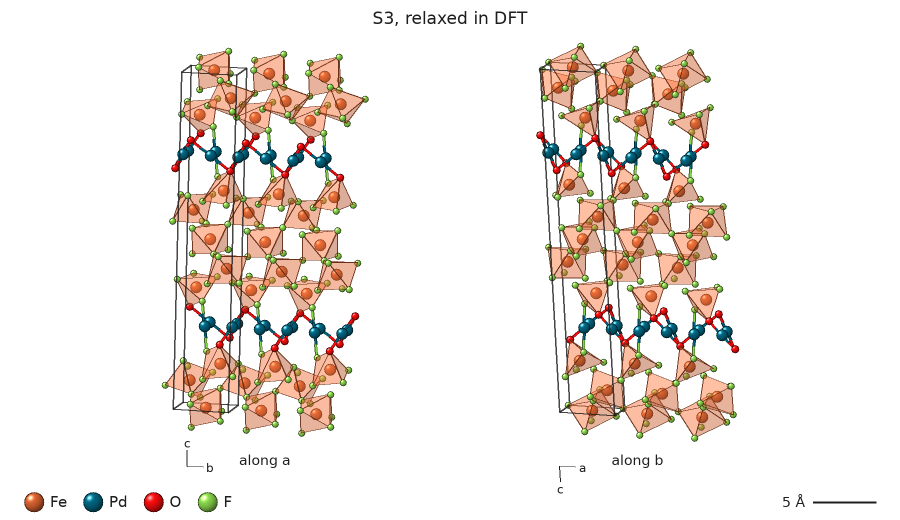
S3, relaxed in DFT, seen along a (left) and along b (right), with its conventional cell outlined. Polyhedra are drawn round Fe.

Volume 13.93 Å³/atom. Energy +4.3 meV/atom above DFT's lowest, where the learned potential had +1.1 above its own lowest of these.
On the final k-mesh, 7×7×2, the largest force is 0.048 eV/Å.
It is a metal, with 0.301 states per eV and atom at the Fermi level (0.025 up and 0.276 down), whose weight in the atoms' spheres is 66% Fe d, 26% Pd d and 4% F p.
The net moment's size is 47.44 μB for the 50 atoms, with O 0.11, F 0.07 to 0.18, Fe 4.09 to 4.26 and Pd -0.16 to -0.01 in the atoms' spheres.
The relaxation and the bands in r²SCAN+rVV10 took 20789 s on 16 CPU cores (AMD EPYC), not counting earlier runs of it.
The density of states per eV and atom, smeared by 0.1 eV, against the energy in eV from the Fermi level. An orbital's share counts only what lies in the atoms' spheres. Energies with no states are left out. Columns: total, O p, F p, Fe d, Pd d, up, down.
-8.0: 0.43 0.04 0.18 0.10 0.02 0.34 0.09
-7.8: 0.57 0.06 0.23 0.10 0.03 0.34 0.22
-7.6: 0.79 0.07 0.34 0.16 0.03 0.51 0.28
-7.4: 0.87 0.06 0.38 0.19 0.04 0.58 0.29
-7.2: 0.84 0.09 0.32 0.18 0.05 0.54 0.30
-7.0: 0.92 0.10 0.35 0.22 0.05 0.53 0.39
-6.8: 1.12 0.07 0.52 0.27 0.03 0.52 0.60
-6.6: 1.12 0.06 0.54 0.26 0.03 0.51 0.61
-6.4: 0.98 0.05 0.47 0.23 0.02 0.46 0.52
-6.2: 0.74 0.04 0.36 0.16 0.02 0.28 0.46
-6.0: 0.70 0.06 0.33 0.11 0.03 0.24 0.46
-5.8: 0.68 0.05 0.34 0.09 0.04 0.27 0.41
-5.6: 0.80 0.05 0.40 0.13 0.05 0.42 0.38
-5.4: 0.90 0.06 0.45 0.13 0.06 0.47 0.43
-5.2: 1.11 0.07 0.58 0.13 0.09 0.57 0.54
-5.0: 1.20 0.05 0.68 0.13 0.09 0.63 0.58
-4.8: 1.28 0.03 0.77 0.13 0.10 0.71 0.57
-4.6: 1.36 0.02 0.82 0.15 0.11 0.80 0.56
-4.4: 1.47 0.02 0.90 0.19 0.11 0.79 0.69
-4.2: 1.65 0.02 1.02 0.22 0.12 0.79 0.85
-4.0: 1.43 0.03 0.82 0.24 0.13 0.79 0.64
-3.8: 0.77 0.02 0.36 0.17 0.12 0.52 0.25
-3.6: 0.52 0.02 0.16 0.14 0.12 0.41 0.10
-3.4: 0.48 0.02 0.12 0.13 0.15 0.37 0.11
-3.2: 0.51 0.02 0.10 0.11 0.20 0.38 0.13
-3.0: 0.47 0.01 0.08 0.09 0.20 0.34 0.13
-2.8: 0.55 0.01 0.10 0.09 0.26 0.34 0.20
-2.6: 0.56 0.01 0.10 0.08 0.29 0.35 0.21
-2.4: 0.46 0.01 0.08 0.07 0.24 0.32 0.14
-2.2: 0.51 0.01 0.09 0.08 0.25 0.32 0.19
-2.0: 0.64 0.02 0.07 0.06 0.38 0.31 0.33
-1.8: 0.78 0.03 0.06 0.06 0.51 0.44 0.35
-1.6: 0.70 0.03 0.03 0.03 0.50 0.35 0.34
-1.4: 0.75 0.04 0.02 0.02 0.56 0.37 0.38
-1.2: 0.38 0.03 0.01 0.01 0.27 0.27 0.12
-1.0: 0.19 0.01 0.00 0.01 0.14 0.13 0.06
-0.8: 0.16 0.01 0.00 0.00 0.12 0.06 0.10
-0.6: 0.17 0.01 0.00 0.01 0.13 0.08 0.08
-0.4: 0.16 0.01 0.00 0.01 0.12 0.10 0.06
-0.2: 0.17 0.01 0.00 0.06 0.09 0.03 0.14
0.0: 0.27 0.01 0.01 0.16 0.07 0.02 0.25
0.2: 0.54 0.01 0.02 0.38 0.07 0.04 0.50
0.4: 0.81 0.02 0.05 0.55 0.12 0.10 0.71
0.6: 0.89 0.02 0.06 0.62 0.12 0.12 0.78
0.8: 0.70 0.02 0.05 0.47 0.11 0.12 0.59
1.0: 0.39 0.02 0.02 0.26 0.05 0.04 0.35
1.2: 0.38 0.01 0.03 0.28 0.02 0.01 0.37
1.4: 0.32 0.01 0.03 0.24 0.01 0.00 0.32
1.6: 0.28 0.01 0.02 0.22 0.01 0.00 0.28
1.8: 0.24 0.00 0.02 0.18 0.01 0.00 0.24
2.0: 0.19 0.00 0.02 0.15 0.00 0.00 0.19
2.2: 0.19 0.00 0.03 0.14 0.00 0.00 0.19
2.4: 0.18 0.00 0.03 0.14 0.00 0.00 0.18
2.6: 0.16 0.00 0.03 0.11 0.01 0.02 0.15
2.8: 0.14 0.01 0.02 0.07 0.02 0.04 0.11
3.0: 0.13 0.01 0.02 0.05 0.02 0.04 0.09
3.2: 0.12 0.01 0.01 0.01 0.03 0.07 0.05
3.4: 0.12 0.02 0.01 0.01 0.03 0.06 0.06
3.6: 0.15 0.02 0.01 0.01 0.04 0.07 0.08
3.8: 0.21 0.02 0.01 0.01 0.04 0.12 0.09
4.0: 0.19 0.02 0.01 0.01 0.03 0.07 0.12
4.2: 0.12 0.01 0.00 0.00 0.02 0.04 0.07
4.4: 0.13 0.02 0.00 0.00 0.02 0.07 0.06
4.6: 0.12 0.01 0.00 0.00 0.02 0.05 0.07
4.8: 0.08 0.00 0.00 0.00 0.01 0.06 0.02
5.0: 0.09 0.00 0.00 0.00 0.01 0.04 0.05
5.2: 0.09 0.00 0.00 0.00 0.01 0.05 0.04
5.4: 0.08 0.00 0.00 0.00 0.01 0.04 0.04
5.6: 0.09 0.00 0.01 0.00 0.01 0.05 0.03
5.8: 0.13 0.00 0.01 0.00 0.01 0.08 0.05
6.0: 0.09 0.00 0.01 0.00 0.00 0.05 0.03
6.2: 0.07 0.00 0.01 0.00 0.00 0.03 0.04
6.4: 0.14 0.00 0.01 0.00 0.01 0.06 0.07
6.6: 0.13 0.00 0.01 0.00 0.01 0.09 0.04
6.8: 0.14 0.00 0.01 0.00 0.01 0.08 0.06
7.0: 0.12 0.00 0.01 0.00 0.01 0.07 0.05
7.2: 0.16 0.00 0.02 0.00 0.01 0.08 0.08
7.4: 0.16 0.00 0.02 0.00 0.01 0.08 0.08
7.6: 0.16 0.00 0.02 0.00 0.01 0.09 0.07
7.8: 0.18 0.00 0.02 0.00 0.01 0.11 0.07
8.0: 0.18 0.00 0.02 0.00 0.01 0.10 0.07
8.2: 0.19 0.01 0.02 0.00 0.01 0.11 0.09
8.4: 0.22 0.01 0.02 0.00 0.01 0.11 0.11
8.6: 0.22 0.01 0.02 0.00 0.01 0.11 0.11
8.8: 0.27 0.01 0.03 0.00 0.01 0.14 0.13
9.0: 0.27 0.01 0.03 0.00 0.01 0.16 0.12
9.2: 0.27 0.01 0.03 0.00 0.01 0.14 0.13
9.4: 0.27 0.01 0.03 0.00 0.01 0.14 0.12
9.6: 0.28 0.01 0.03 0.00 0.01 0.16 0.13
9.8: 0.31 0.01 0.03 0.00 0.01 0.16 0.14
10.0: 0.32 0.01 0.03 0.00 0.01 0.16 0.16
10.2: 0.32 0.01 0.03 0.00 0.01 0.17 0.16
10.4: 0.31 0.01 0.03 0.00 0.01 0.16 0.15
10.6: 0.31 0.00 0.03 0.00 0.01 0.17 0.14
10.8: 0.31 0.00 0.03 0.00 0.01 0.17 0.15
11.0: 0.34 0.00 0.03 0.00 0.01 0.16 0.17

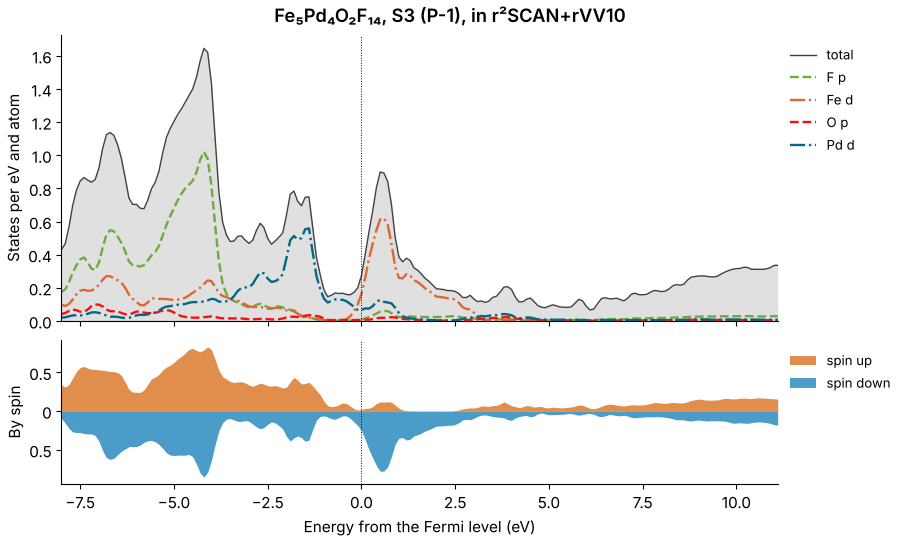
Density of states of S3, smeared by 0.1 eV. It is a metal. No bands along a path were calculated for this cell of 50 atoms.

S326, an ordered state, has 50 atoms in the cell that was calculated.
Its relaxation, from the learned potential's structure, with the volume in Å³/atom, the pressure in GPa, the largest force in eV/Å and the energy in meV/atom above the last step's:
13.031 +1.56 0.291 +7.22
12.772 +2.62 0.277 +6.93
12.909 -0.42 0.136 +4.60
12.963 -0.25 0.074 +4.29
12.925 +0.27 0.082 +3.94
12.905 +0.02 0.111 +3.75
12.871 -0.11 0.267 +3.41
12.847 -0.23 0.468 +3.25
12.847 -0.22 0.467 +3.26
13.105 -1.54 0.468 +4.17
12.858 -0.14 0.276 +1.66
12.858 -0.06 0.191 +0.73
12.885 +0.09 0.174 +0.33
12.899 +0.02 0.093 +0.19
12.899 +0.04 0.092 +0.19
12.643 +1.34 0.150 +1.27
12.896 +0.03 0.029 0.00
The relaxation didn't finish. Its last structure:
P1; a 4.924, b 5.303, c 24.740, α 86.6, β 89.7, γ 89.8
Fe 0.066 0.026 0.000
Fe 0.739 0.792 0.497
Fe 0.905 0.260 0.595
Fe 0.248 0.646 0.395
Fe 0.269 0.551 0.903
Fe 0.600 0.259 0.100
Fe 0.774 0.051 0.868
Fe 0.104 0.746 0.119
Fe 0.411 0.744 0.626
Fe 0.735 0.148 0.370
Pd 0.497 0.325 0.745
Pd 0.496 0.827 0.750
Pd 0.551 0.715 0.244
Pd 0.047 0.469 0.247
Pd 0.971 0.562 0.739
Pd 0.982 0.061 0.727
Pd 0.047 0.966 0.246
Pd 0.568 0.217 0.236
O 0.726 0.073 0.790
O 0.211 0.732 0.194
O 0.328 0.600 0.699
O 0.849 0.203 0.294
F 0.490 0.438 0.352
F 0.087 0.761 0.461
F 0.951 0.987 0.548
F 0.623 0.063 0.632
F 0.931 0.751 0.045
F 0.396 0.564 0.084
F 0.093 0.838 0.861
F 0.247 0.319 0.969
F 0.237 0.448 0.598
F 0.128 0.015 0.648
F 0.034 0.339 0.398
F 0.928 0.817 0.364
F 0.970 0.370 0.873
F 0.795 0.010 0.947
F 0.875 0.452 0.134
F 0.792 0.965 0.132
F 0.281 0.795 0.960
F 0.455 0.258 0.874
F 0.803 0.248 0.035
F 0.296 0.047 0.071
F 0.454 0.837 0.548
F 0.798 0.454 0.531
F 0.549 0.596 0.445
F 0.649 0.075 0.448
F 0.584 0.724 0.874
F 0.373 0.227 0.164
F 0.753 0.551 0.632
F 0.418 0.936 0.357
Fe has 6 O/F at 1.89–2.15 Å; Pd has 1 or 2 O/F at 1.97–2.11 Å; Pd–Pd contacts of 2.63 Å.
By those neighbours, the Fe polyhedra share corners and edges with one another and form sheets; the Pd polyhedra share corners with one another and form chains. All the bonds between cations and anions together form a three-dimensional network.

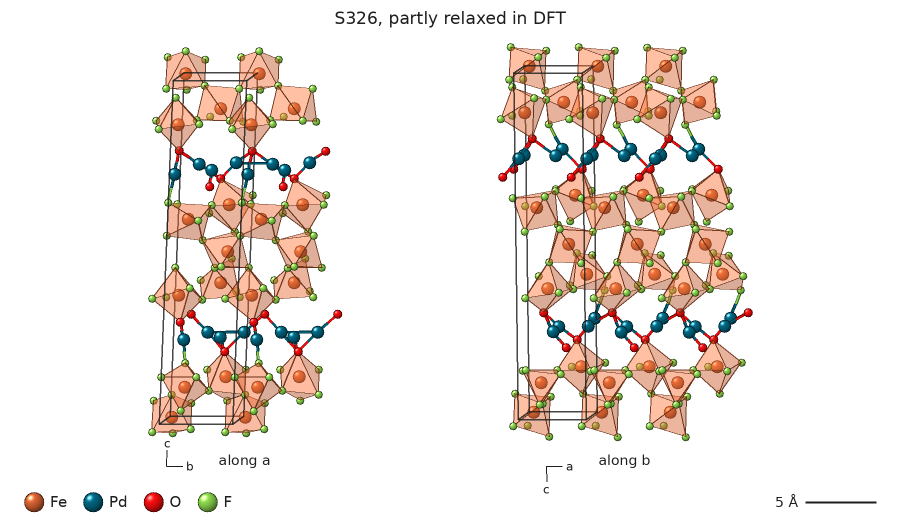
S326, partly relaxed in DFT, seen along a (left) and along b (right), with its conventional cell outlined. Polyhedra are drawn round Fe.

Volume 12.90 Å³/atom. Energy +25.6 meV/atom above DFT's lowest, where the learned potential had +35.9 above its own lowest of these.
On the final k-mesh, 7×6×2, the largest force is 0.082 eV/Å.
It is a metal, with 0.339 states per eV and atom at the Fermi level (0.069 up and 0.270 down), whose weight in the atoms' spheres is 60% Fe d, 32% Pd d, 3% O p and 3% F p.
The net moment's size is 47.61 μB for the 50 atoms, with O 0.04 to 0.11, F 0.10 to 0.20, Fe 4.11 to 4.29 and Pd -0.36 to -0.01 in the atoms' spheres.
The relaxation and the bands in r²SCAN+rVV10 took 35858 s on 16 CPU cores (AMD EPYC), not counting earlier runs of it.
The density of states per eV and atom, smeared by 0.1 eV, against the energy in eV from the Fermi level. An orbital's share counts only what lies in the atoms' spheres. Energies with no states are left out. Columns: total, O p, F p, Fe d, Pd d, up, down.
-8.0: 0.47 0.03 0.19 0.13 0.01 0.42 0.05
-7.8: 0.70 0.05 0.29 0.17 0.02 0.52 0.18
-7.6: 0.74 0.05 0.32 0.17 0.02 0.48 0.26
-7.4: 0.70 0.05 0.30 0.16 0.02 0.44 0.26
-7.2: 0.71 0.06 0.29 0.16 0.03 0.42 0.29
-7.0: 0.86 0.08 0.34 0.20 0.04 0.48 0.38
-6.8: 1.00 0.08 0.44 0.23 0.04 0.49 0.52
-6.6: 1.06 0.07 0.49 0.25 0.03 0.46 0.60
-6.4: 1.01 0.07 0.46 0.23 0.03 0.42 0.59
-6.2: 0.94 0.06 0.44 0.21 0.03 0.41 0.53
-6.0: 0.92 0.06 0.44 0.19 0.03 0.40 0.52
-5.8: 0.78 0.05 0.38 0.15 0.03 0.37 0.41
-5.6: 0.74 0.06 0.36 0.13 0.04 0.38 0.35
-5.4: 0.76 0.06 0.38 0.12 0.04 0.40 0.36
-5.2: 0.83 0.06 0.43 0.12 0.04 0.46 0.37
-5.0: 0.92 0.05 0.52 0.13 0.04 0.53 0.40
-4.8: 1.06 0.05 0.63 0.14 0.04 0.58 0.49
-4.6: 1.16 0.04 0.70 0.16 0.05 0.64 0.51
-4.4: 1.35 0.03 0.82 0.19 0.08 0.74 0.61
-4.2: 1.47 0.02 0.90 0.20 0.11 0.79 0.68
-4.0: 1.43 0.02 0.88 0.18 0.12 0.80 0.63
-3.8: 1.24 0.01 0.75 0.16 0.13 0.71 0.53
-3.6: 0.89 0.01 0.47 0.10 0.16 0.43 0.46
-3.4: 0.59 0.01 0.22 0.11 0.15 0.39 0.20
-3.2: 0.44 0.01 0.13 0.11 0.13 0.35 0.09
-3.0: 0.49 0.01 0.10 0.09 0.20 0.33 0.16
-2.8: 0.50 0.01 0.09 0.09 0.23 0.34 0.16
-2.6: 0.48 0.01 0.08 0.08 0.23 0.32 0.16
-2.4: 0.59 0.02 0.10 0.09 0.29 0.38 0.21
-2.2: 0.58 0.02 0.09 0.09 0.29 0.38 0.20
-2.0: 0.56 0.02 0.08 0.08 0.29 0.37 0.19
-1.8: 0.48 0.02 0.04 0.04 0.31 0.27 0.21
-1.6: 0.62 0.02 0.02 0.01 0.47 0.26 0.36
-1.4: 0.67 0.02 0.02 0.01 0.51 0.33 0.35
-1.2: 0.61 0.02 0.02 0.01 0.45 0.30 0.31
-1.0: 0.52 0.02 0.01 0.01 0.38 0.28 0.24
-0.8: 0.39 0.02 0.01 0.01 0.28 0.23 0.16
-0.6: 0.30 0.01 0.01 0.01 0.22 0.15 0.15
-0.4: 0.26 0.01 0.00 0.02 0.19 0.10 0.16
-0.2: 0.14 0.00 0.00 0.02 0.09 0.07 0.06
0.0: 0.33 0.01 0.01 0.17 0.11 0.07 0.26
0.2: 0.61 0.01 0.02 0.42 0.09 0.07 0.54
0.4: 0.79 0.02 0.04 0.59 0.07 0.06 0.73
0.6: 0.85 0.02 0.05 0.61 0.09 0.09 0.76
0.8: 0.73 0.02 0.05 0.51 0.09 0.09 0.64
1.0: 0.37 0.02 0.02 0.22 0.07 0.06 0.31
1.2: 0.31 0.01 0.02 0.23 0.02 0.01 0.30
1.4: 0.32 0.00 0.03 0.25 0.01 0.00 0.32
1.6: 0.24 0.00 0.03 0.19 0.00 0.00 0.24
1.8: 0.22 0.00 0.03 0.17 0.01 0.00 0.22
2.0: 0.23 0.00 0.03 0.17 0.01 0.00 0.23
2.2: 0.26 0.01 0.03 0.17 0.01 0.01 0.25
2.4: 0.28 0.01 0.04 0.16 0.02 0.04 0.24
2.6: 0.29 0.01 0.04 0.15 0.03 0.06 0.23
2.8: 0.18 0.02 0.02 0.05 0.03 0.07 0.11
3.0: 0.10 0.01 0.01 0.02 0.02 0.02 0.08
3.2: 0.03 0.00 0.00 0.00 0.01 0.01 0.02
3.4: 0.03 0.00 0.00 0.00 0.01 0.02 0.00
3.6: 0.09 0.01 0.00 0.00 0.02 0.06 0.03
3.8: 0.15 0.02 0.01 0.00 0.03 0.08 0.07
4.0: 0.13 0.02 0.01 0.00 0.03 0.05 0.08
4.2: 0.09 0.01 0.00 0.00 0.01 0.05 0.04
4.4: 0.10 0.01 0.00 0.00 0.01 0.05 0.05
4.6: 0.10 0.01 0.00 0.00 0.01 0.05 0.05
4.8: 0.08 0.01 0.00 0.00 0.01 0.04 0.04
5.0: 0.11 0.01 0.00 0.00 0.01 0.07 0.04
5.2: 0.10 0.01 0.00 0.00 0.01 0.05 0.05
5.4: 0.08 0.00 0.00 0.00 0.01 0.04 0.04
5.6: 0.11 0.00 0.01 0.00 0.01 0.06 0.05
5.8: 0.10 0.00 0.01 0.00 0.01 0.06 0.04
6.0: 0.08 0.00 0.01 0.00 0.01 0.04 0.04
6.2: 0.11 0.00 0.01 0.00 0.01 0.05 0.06
6.4: 0.10 0.00 0.01 0.00 0.00 0.06 0.04
6.6: 0.11 0.00 0.01 0.00 0.01 0.07 0.05
6.8: 0.09 0.00 0.01 0.00 0.00 0.05 0.04
7.0: 0.13 0.00 0.01 0.00 0.01 0.06 0.07
7.2: 0.14 0.00 0.01 0.00 0.01 0.07 0.07
7.4: 0.12 0.00 0.01 0.00 0.00 0.08 0.04
7.6: 0.13 0.00 0.01 0.00 0.00 0.08 0.06
7.8: 0.15 0.00 0.02 0.00 0.01 0.08 0.07
8.0: 0.16 0.00 0.02 0.00 0.01 0.08 0.08
8.2: 0.17 0.00 0.02 0.00 0.01 0.11 0.07
8.4: 0.19 0.00 0.02 0.00 0.01 0.11 0.08
8.6: 0.20 0.01 0.02 0.00 0.01 0.11 0.09
8.8: 0.22 0.01 0.02 0.00 0.01 0.12 0.10
9.0: 0.21 0.00 0.02 0.00 0.01 0.12 0.09
9.2: 0.25 0.01 0.03 0.00 0.01 0.14 0.11
9.4: 0.25 0.01 0.03 0.00 0.01 0.14 0.12
9.6: 0.26 0.01 0.03 0.00 0.01 0.14 0.13
9.8: 0.26 0.01 0.03 0.00 0.01 0.13 0.14
10.0: 0.28 0.01 0.03 0.00 0.01 0.15 0.14
10.2: 0.28 0.01 0.03 0.00 0.01 0.15 0.13
10.4: 0.30 0.01 0.03 0.00 0.01 0.16 0.14
10.6: 0.31 0.01 0.03 0.00 0.01 0.17 0.14
10.8: 0.33 0.01 0.03 0.00 0.01 0.18 0.16
11.0: 0.34 0.01 0.03 0.00 0.01 0.17 0.17
11.2: 0.31 0.01 0.03 0.00 0.01 0.16 0.16
11.4: 0.33 0.01 0.03 0.00 0.01 0.17 0.17
11.6: 0.31 0.01 0.03 0.00 0.01 0.16 0.16

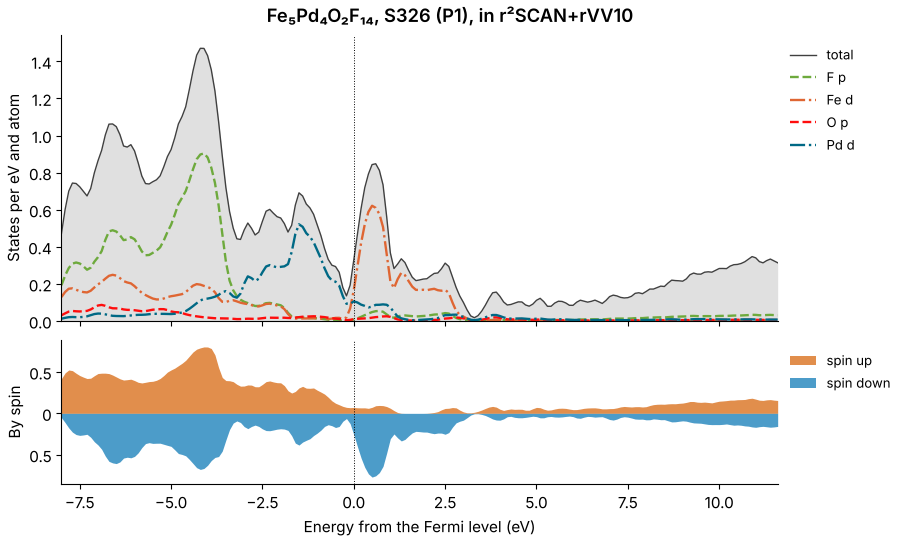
Density of states of S326, smeared by 0.1 eV. It is a metal. No bands along a path were calculated for this cell of 50 atoms.

S4, an ordered state, has 50 atoms in the cell that was calculated.
Its relaxation, from the learned potential's structure, with the volume in Å³/atom, the pressure in GPa, the largest force in eV/Å and the energy in meV/atom above the last step's:
14.603 +1.46 0.199 +4.58
14.313 +2.09 0.212 +3.55
14.063 +1.31 0.287 +2.30
14.063 +1.32 0.285 +2.28
14.346 +0.47 0.295 +2.08
14.203 +0.30 0.132 +0.36
14.163 +0.02 0.044 +0.14
14.275 +0.02 0.053 +0.05
14.275 -0.02 0.052 +0.05
13.993 +0.58 0.039 +0.49
14.241 +0.03 0.014 0.00
Relaxed:
P-1; a 5.335, b 5.335, c 27.980, α 85.4, β 85.3, γ 63.9
Fe 2i 0.231 0.259 0.854
Fe 2i 0.269 0.230 0.355
Fe 2i 0.877 0.866 0.926
Fe 1h 0.500 0.500 0.500
Fe 2i 0.870 0.878 0.426
Fe 1e 0.500 0.500 0.000
Pd 2i 0.057 0.449 0.250
Pd 2i 0.444 0.051 0.750
Pd 2i 0.057 0.949 0.250
Pd 2i 0.441 0.554 0.750
O 2i 0.893 0.786 0.205
O 2i 0.782 0.886 0.705
F 2i 0.799 0.419 0.044
F 2i 0.420 0.794 0.545
F 2i 0.820 0.223 0.534
F 2i 0.993 0.131 0.388
F 2i 0.619 0.755 0.963
F 2i 0.864 0.018 0.112
F 2i 0.416 0.070 0.621
F 2i 0.111 0.579 0.384
F 2i 0.773 0.182 0.965
F 2i 0.417 0.899 0.118
F 2i 0.515 0.391 0.321
F 2i 0.934 0.572 0.880
F 2i 0.752 0.625 0.463
F 2i 0.388 0.509 0.820
Fe has 5 or 6 O/F at 1.87–2.00 Å; Pd has 2 O/F at 1.98–2.04 Å.
By those neighbours, the Fe polyhedra share corners with one another and form sheets; the Pd polyhedra share corners with one another and form isolated groups and sheets. All the bonds between cations and anions together form a three-dimensional network.

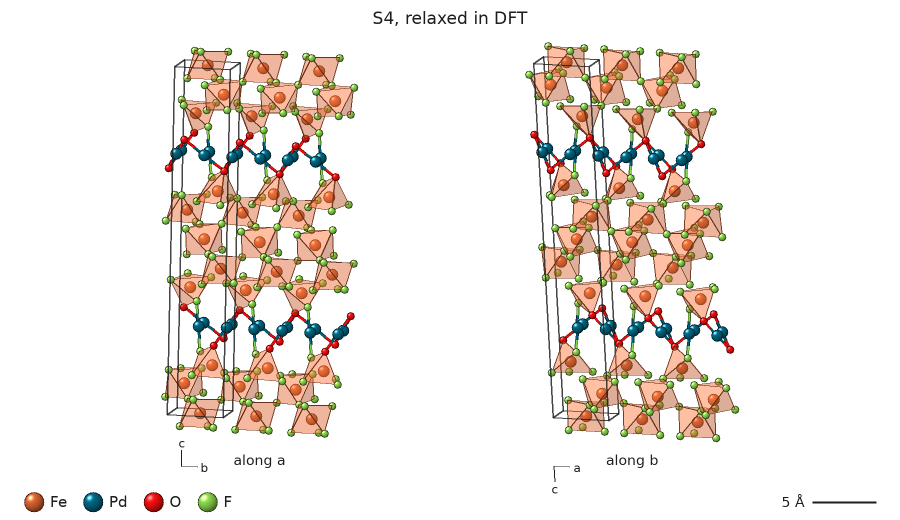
S4, relaxed in DFT, seen along a (left) and along b (right), with its conventional cell outlined. Polyhedra are drawn round Fe.

Volume 14.24 Å³/atom. Energy +7.7 meV/atom above DFT's lowest, where the learned potential had +1.9 above its own lowest of these.
On the final k-mesh, 7×7×2, the largest force is 0.068 eV/Å.
It is a metal, with 0.292 states per eV and atom at the Fermi level (0.028 up and 0.264 down), whose weight in the atoms' spheres is 65% Fe d, 27% Pd d and 4% F p.
The net moment's size is 47.49 μB for the 50 atoms, with O 0.11, F 0.07 to 0.18, Fe 4.10 to 4.26 and Pd -0.14 to 0.00 in the atoms' spheres.
The relaxation and the bands in r²SCAN+rVV10 took 27916 s on 16 CPU cores (AMD EPYC), not counting earlier runs of it.
The density of states per eV and atom, smeared by 0.1 eV, against the energy in eV from the Fermi level. An orbital's share counts only what lies in the atoms' spheres. Energies with no states are left out. Columns: total, O p, F p, Fe d, Pd d, up, down.
-8.0: 0.45 0.04 0.19 0.10 0.02 0.34 0.11
-7.8: 0.52 0.05 0.23 0.08 0.03 0.29 0.23
-7.6: 0.77 0.07 0.32 0.16 0.03 0.52 0.25
-7.4: 0.87 0.06 0.38 0.19 0.04 0.59 0.28
-7.2: 0.82 0.09 0.31 0.18 0.05 0.54 0.28
-7.0: 0.96 0.10 0.36 0.23 0.05 0.56 0.41
-6.8: 1.17 0.07 0.55 0.28 0.03 0.52 0.65
-6.6: 1.08 0.06 0.52 0.25 0.03 0.50 0.59
-6.4: 0.94 0.05 0.45 0.23 0.02 0.46 0.48
-6.2: 0.69 0.04 0.33 0.15 0.02 0.26 0.43
-6.0: 0.69 0.06 0.33 0.11 0.03 0.22 0.47
-5.8: 0.70 0.05 0.34 0.11 0.04 0.31 0.40
-5.6: 0.76 0.04 0.37 0.13 0.04 0.38 0.38
-5.4: 0.90 0.06 0.44 0.13 0.07 0.47 0.43
-5.2: 1.08 0.07 0.55 0.13 0.09 0.55 0.53
-5.0: 1.22 0.05 0.68 0.13 0.10 0.65 0.57
-4.8: 1.32 0.03 0.80 0.13 0.10 0.71 0.60
-4.6: 1.40 0.02 0.84 0.16 0.11 0.82 0.58
-4.4: 1.51 0.02 0.94 0.19 0.11 0.80 0.71
-4.2: 1.65 0.02 1.02 0.23 0.12 0.82 0.82
-4.0: 1.47 0.03 0.82 0.27 0.14 0.88 0.59
-3.8: 0.81 0.02 0.39 0.16 0.12 0.50 0.31
-3.6: 0.51 0.02 0.16 0.13 0.13 0.39 0.12
-3.4: 0.50 0.02 0.12 0.13 0.16 0.38 0.12
-3.2: 0.49 0.01 0.10 0.11 0.19 0.37 0.12
-3.0: 0.44 0.01 0.08 0.08 0.19 0.32 0.13
-2.8: 0.55 0.01 0.10 0.09 0.26 0.34 0.20
-2.6: 0.54 0.01 0.09 0.08 0.27 0.33 0.20
-2.4: 0.44 0.01 0.07 0.07 0.23 0.30 0.14
-2.2: 0.53 0.01 0.09 0.08 0.27 0.33 0.20
-2.0: 0.65 0.02 0.07 0.07 0.39 0.32 0.33
-1.8: 0.77 0.03 0.06 0.06 0.50 0.43 0.34
-1.6: 0.71 0.03 0.04 0.03 0.51 0.36 0.34
-1.4: 0.75 0.04 0.02 0.02 0.56 0.37 0.37
-1.2: 0.38 0.03 0.01 0.01 0.27 0.27 0.12
-1.0: 0.19 0.01 0.00 0.01 0.13 0.13 0.06
-0.8: 0.16 0.01 0.00 0.00 0.13 0.06 0.10
-0.6: 0.17 0.01 0.00 0.01 0.13 0.09 0.08
-0.4: 0.15 0.01 0.00 0.01 0.11 0.09 0.06
-0.2: 0.17 0.01 0.00 0.06 0.08 0.03 0.14
0.0: 0.27 0.01 0.01 0.15 0.07 0.03 0.24
0.2: 0.50 0.01 0.02 0.36 0.07 0.03 0.47
0.4: 0.79 0.02 0.04 0.54 0.12 0.10 0.69
0.6: 0.91 0.02 0.06 0.64 0.11 0.11 0.80
0.8: 0.74 0.02 0.05 0.50 0.11 0.12 0.63
1.0: 0.42 0.02 0.03 0.27 0.06 0.04 0.37
1.2: 0.35 0.01 0.03 0.26 0.02 0.01 0.34
1.4: 0.33 0.01 0.03 0.25 0.01 0.00 0.33
1.6: 0.28 0.01 0.02 0.21 0.01 0.00 0.28
1.8: 0.22 0.00 0.02 0.17 0.01 0.00 0.22
2.0: 0.19 0.00 0.02 0.14 0.00 0.00 0.19
2.2: 0.18 0.00 0.02 0.13 0.00 0.00 0.18
2.4: 0.18 0.00 0.03 0.13 0.00 0.00 0.18
2.6: 0.19 0.00 0.03 0.12 0.01 0.02 0.17
2.8: 0.14 0.01 0.02 0.07 0.02 0.04 0.10
3.0: 0.15 0.01 0.02 0.06 0.02 0.04 0.11
3.2: 0.13 0.01 0.01 0.02 0.03 0.07 0.06
3.4: 0.12 0.02 0.01 0.01 0.03 0.05 0.07
3.6: 0.15 0.02 0.01 0.01 0.04 0.08 0.07
3.8: 0.21 0.02 0.01 0.01 0.04 0.12 0.09
4.0: 0.20 0.02 0.01 0.01 0.04 0.07 0.13
4.2: 0.13 0.01 0.00 0.00 0.02 0.06 0.07
4.4: 0.12 0.01 0.00 0.00 0.02 0.06 0.06
4.6: 0.12 0.01 0.00 0.00 0.01 0.06 0.06
4.8: 0.08 0.00 0.00 0.00 0.01 0.05 0.03
5.0: 0.08 0.00 0.00 0.00 0.01 0.04 0.04
5.2: 0.10 0.00 0.00 0.00 0.01 0.05 0.05
5.4: 0.08 0.00 0.00 0.00 0.01 0.05 0.03
5.6: 0.11 0.00 0.01 0.00 0.01 0.06 0.05
5.8: 0.13 0.00 0.01 0.00 0.01 0.08 0.05
6.0: 0.07 0.00 0.00 0.00 0.00 0.04 0.03
6.2: 0.10 0.00 0.01 0.00 0.00 0.03 0.06
6.4: 0.15 0.00 0.01 0.00 0.01 0.08 0.07
6.6: 0.13 0.00 0.01 0.00 0.01 0.09 0.04
6.8: 0.13 0.00 0.01 0.00 0.01 0.07 0.06
7.0: 0.13 0.00 0.01 0.00 0.01 0.08 0.05
7.2: 0.18 0.00 0.02 0.00 0.01 0.09 0.09
7.4: 0.15 0.00 0.01 0.00 0.01 0.08 0.07
7.6: 0.17 0.00 0.02 0.00 0.01 0.09 0.08
7.8: 0.18 0.00 0.02 0.00 0.01 0.11 0.08
8.0: 0.18 0.00 0.02 0.00 0.01 0.10 0.08
8.2: 0.20 0.01 0.02 0.00 0.01 0.11 0.09
8.4: 0.22 0.01 0.02 0.00 0.01 0.11 0.11
8.6: 0.23 0.01 0.02 0.00 0.01 0.11 0.12
8.8: 0.28 0.01 0.03 0.00 0.01 0.15 0.13
9.0: 0.27 0.01 0.03 0.00 0.01 0.15 0.12
9.2: 0.27 0.01 0.03 0.00 0.01 0.15 0.13
9.4: 0.27 0.01 0.03 0.00 0.01 0.15 0.12
9.6: 0.28 0.01 0.03 0.00 0.01 0.15 0.13
9.8: 0.34 0.01 0.03 0.00 0.01 0.18 0.16
10.0: 0.31 0.01 0.03 0.00 0.01 0.16 0.15
10.2: 0.32 0.01 0.03 0.00 0.01 0.16 0.16
10.4: 0.32 0.01 0.03 0.00 0.01 0.17 0.15
10.6: 0.30 0.00 0.03 0.00 0.01 0.16 0.14
10.8: 0.31 0.00 0.03 0.00 0.01 0.15 0.16
11.0: 0.32 0.00 0.03 0.00 0.01 0.15 0.17
11.2: 0.30 0.00 0.03 0.00 0.01 0.14 0.16

S5, an ordered state, has 50 atoms in the cell that was calculated.
Its relaxation, from the learned potential's structure, with the volume in Å³/atom, the pressure in GPa, the largest force in eV/Å and the energy in meV/atom above the last step's:
13.962 +1.51 0.232 +5.04
13.730 +1.74 0.229 +3.35
13.547 +1.28 0.173 +1.26
13.435 +0.46 0.091 +0.22
13.498 -0.34 0.060 +0.17
13.522 -0.12 0.035 0.00
13.477 +0.03 0.038 0.00
Relaxed:
Cc; a 9.505, b 5.367, c 26.418, α 90.0, β 90.2, γ 90.0
Fe 4a 0.487 0.470 0.614
Fe 4a 0.158 0.531 0.903
Fe 4a 0.151 0.499 0.685
Fe 4a 0.322 0.999 0.258
Fe 4a 0.494 0.503 0.832
Pd 4a 0.071 0.050 0.005
Pd 4a 0.321 0.701 0.509
Pd 4a 0.072 0.550 0.012
Pd 4a 0.322 0.208 0.509
O 4a 0.159 0.316 0.961
O 4a 0.484 0.684 0.557
F 4a 0.427 0.699 0.776
F 4a 0.218 0.697 0.241
F 4a 0.459 0.806 0.296
F 4a 0.353 0.775 0.083
F 4a 0.451 0.029 0.700
F 4a 0.297 0.478 0.854
F 4a 0.029 0.692 0.368
F 4a 0.113 0.304 0.123
F 4a 0.185 0.808 0.721
F 4a 0.194 0.972 0.816
F 4a 0.033 0.805 0.894
F 4a 0.116 0.806 0.149
F 4a 0.349 0.523 0.664
F 4a 0.291 0.777 0.934
Fe has 5 or 6 O/F at 1.88–2.00 Å; Pd has 2 O/F at 1.99–2.03 Å.
By those neighbours, the Fe polyhedra share corners with one another and form sheets; the Pd polyhedra share corners with one another and form isolated groups and sheets. All the bonds between cations and anions together form a three-dimensional network.

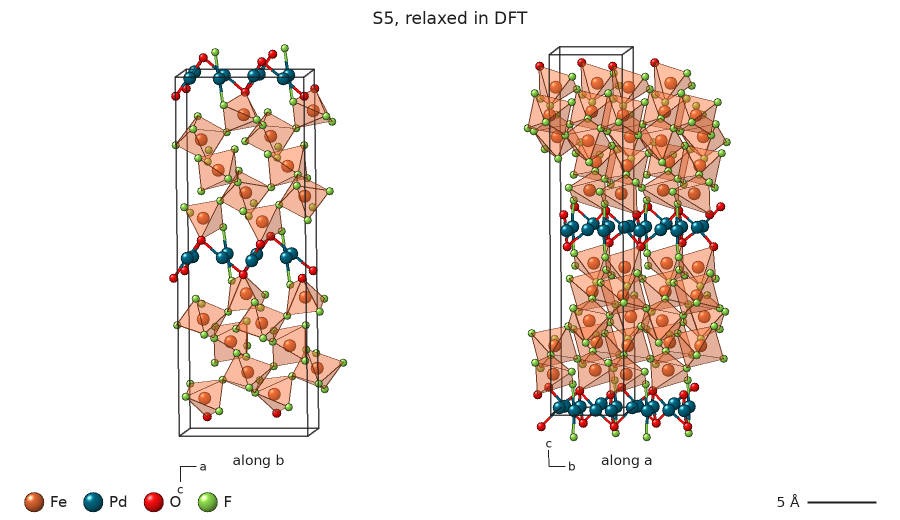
S5, relaxed in DFT, seen along b (left) and along a (right), with its conventional cell outlined. Polyhedra are drawn round Fe.

Volume 13.48 Å³/atom. Energy +0.2 meV/atom above DFT's lowest, where the learned potential had +2.1 above its own lowest of these.
On the final k-mesh, 7×7×2, the largest force is 0.039 eV/Å.
It is a metal, with 0.309 states per eV and atom at the Fermi level (0.020 up and 0.290 down), whose weight in the atoms' spheres is 68% Fe d, 24% Pd d and 4% F p.
The net moment's size is 47.43 μB for the 50 atoms, with O 0.10, F 0.07 to 0.18, Fe 4.05 to 4.31 and Pd -0.13 to -0.01 in the atoms' spheres.
The relaxation and the bands in r²SCAN+rVV10 took 12646 s on 16 CPU cores (AMD EPYC), not counting earlier runs of it.
The density of states per eV and atom, smeared by 0.1 eV, against the energy in eV from the Fermi level. An orbital's share counts only what lies in the atoms' spheres. Energies with no states are left out. Columns: total, O p, F p, Fe d, Pd d, up, down.
-8.0: 0.48 0.05 0.18 0.12 0.02 0.42 0.06
-7.8: 0.65 0.08 0.24 0.13 0.04 0.45 0.20
-7.6: 0.79 0.05 0.35 0.16 0.03 0.46 0.34
-7.4: 0.93 0.07 0.40 0.19 0.05 0.53 0.39
-7.2: 0.78 0.07 0.31 0.18 0.04 0.53 0.25
-7.0: 0.85 0.07 0.35 0.22 0.04 0.53 0.32
-6.8: 1.11 0.06 0.52 0.27 0.03 0.51 0.59
-6.6: 1.11 0.05 0.55 0.26 0.02 0.54 0.57
-6.4: 1.00 0.05 0.47 0.22 0.03 0.44 0.55
-6.2: 0.87 0.07 0.41 0.16 0.04 0.26 0.60
-6.0: 0.74 0.07 0.34 0.11 0.04 0.29 0.45
-5.8: 0.74 0.07 0.35 0.11 0.04 0.33 0.42
-5.6: 0.79 0.05 0.39 0.13 0.04 0.40 0.39
-5.4: 0.92 0.05 0.47 0.14 0.06 0.50 0.42
-5.2: 1.19 0.07 0.63 0.15 0.10 0.62 0.58
-5.0: 1.20 0.04 0.67 0.14 0.10 0.66 0.54
-4.8: 1.20 0.02 0.71 0.13 0.09 0.67 0.52
-4.6: 1.31 0.02 0.79 0.15 0.11 0.78 0.54
-4.4: 1.47 0.02 0.87 0.19 0.13 0.79 0.68
-4.2: 1.56 0.02 0.97 0.21 0.12 0.71 0.85
-4.0: 1.36 0.02 0.82 0.19 0.13 0.66 0.70
-3.8: 0.77 0.02 0.35 0.18 0.12 0.57 0.20
-3.6: 0.54 0.02 0.18 0.16 0.11 0.45 0.09
-3.4: 0.42 0.02 0.11 0.11 0.12 0.33 0.09
-3.2: 0.54 0.01 0.12 0.12 0.20 0.40 0.14
-3.0: 0.54 0.01 0.09 0.09 0.25 0.38 0.16
-2.8: 0.58 0.01 0.10 0.09 0.28 0.37 0.22
-2.6: 0.60 0.01 0.10 0.08 0.31 0.38 0.22
-2.4: 0.50 0.01 0.08 0.07 0.26 0.33 0.17
-2.2: 0.48 0.01 0.09 0.09 0.22 0.31 0.17
-2.0: 0.62 0.02 0.07 0.06 0.37 0.32 0.31
-1.8: 0.84 0.02 0.06 0.05 0.57 0.43 0.41
-1.6: 0.74 0.03 0.03 0.03 0.53 0.38 0.36
-1.4: 0.60 0.03 0.02 0.02 0.44 0.32 0.28
-1.2: 0.35 0.03 0.01 0.01 0.24 0.25 0.10
-1.0: 0.18 0.01 0.00 0.00 0.13 0.11 0.06
-0.8: 0.15 0.01 0.00 0.01 0.11 0.05 0.09
-0.6: 0.17 0.01 0.00 0.00 0.13 0.08 0.10
-0.4: 0.16 0.01 0.00 0.01 0.12 0.11 0.05
-0.2: 0.17 0.01 0.00 0.06 0.09 0.03 0.15
0.0: 0.26 0.01 0.01 0.17 0.05 0.01 0.26
0.2: 0.61 0.01 0.03 0.41 0.10 0.07 0.54
0.4: 0.84 0.02 0.05 0.58 0.12 0.09 0.74
0.6: 0.90 0.03 0.06 0.60 0.14 0.14 0.76
0.8: 0.64 0.02 0.04 0.42 0.10 0.10 0.54
1.0: 0.30 0.01 0.02 0.22 0.03 0.02 0.28
1.2: 0.46 0.01 0.03 0.34 0.02 0.00 0.46
1.4: 0.27 0.01 0.02 0.21 0.01 0.00 0.27
1.6: 0.27 0.01 0.03 0.21 0.01 0.00 0.27
1.8: 0.26 0.00 0.03 0.20 0.01 0.00 0.26
2.0: 0.21 0.00 0.03 0.16 0.00 0.00 0.21
2.2: 0.19 0.00 0.03 0.14 0.00 0.00 0.19
2.4: 0.20 0.00 0.03 0.14 0.00 0.00 0.19
2.6: 0.17 0.00 0.03 0.11 0.01 0.02 0.14
2.8: 0.15 0.01 0.02 0.08 0.02 0.04 0.11
3.0: 0.11 0.01 0.01 0.03 0.02 0.04 0.07
3.2: 0.11 0.01 0.01 0.01 0.03 0.06 0.05
3.4: 0.14 0.02 0.01 0.01 0.03 0.08 0.06
3.6: 0.15 0.02 0.01 0.01 0.04 0.07 0.08
3.8: 0.18 0.02 0.01 0.01 0.04 0.10 0.08
4.0: 0.17 0.02 0.01 0.01 0.03 0.07 0.10
4.2: 0.10 0.01 0.00 0.00 0.01 0.04 0.06
4.4: 0.15 0.02 0.00 0.00 0.02 0.07 0.07
4.6: 0.09 0.01 0.00 0.00 0.01 0.03 0.06
4.8: 0.09 0.00 0.00 0.00 0.01 0.06 0.02
5.0: 0.10 0.01 0.00 0.00 0.01 0.05 0.04
5.2: 0.07 0.00 0.00 0.00 0.01 0.04 0.03
5.4: 0.10 0.01 0.00 0.00 0.01 0.04 0.05
5.6: 0.06 0.00 0.00 0.00 0.00 0.04 0.02
5.8: 0.10 0.00 0.01 0.00 0.01 0.06 0.04
6.0: 0.12 0.00 0.01 0.00 0.01 0.07 0.05
6.2: 0.08 0.00 0.01 0.00 0.00 0.04 0.04
6.4: 0.10 0.00 0.01 0.00 0.01 0.04 0.06
6.6: 0.14 0.00 0.01 0.00 0.01 0.07 0.07
6.8: 0.12 0.00 0.01 0.00 0.01 0.08 0.04
7.0: 0.14 0.00 0.01 0.00 0.01 0.08 0.06
7.2: 0.12 0.00 0.01 0.00 0.00 0.07 0.05
7.4: 0.17 0.00 0.02 0.00 0.01 0.08 0.09
7.6: 0.15 0.00 0.01 0.00 0.00 0.07 0.08
7.8: 0.16 0.00 0.02 0.00 0.00 0.10 0.07
8.0: 0.19 0.00 0.02 0.00 0.01 0.12 0.07
8.2: 0.18 0.01 0.02 0.00 0.01 0.09 0.09
8.4: 0.21 0.01 0.02 0.00 0.01 0.11 0.10
8.6: 0.25 0.01 0.02 0.00 0.01 0.14 0.11
8.8: 0.24 0.01 0.02 0.00 0.01 0.12 0.11
9.0: 0.24 0.01 0.02 0.00 0.01 0.11 0.13
9.2: 0.25 0.01 0.03 0.00 0.01 0.14 0.11
9.4: 0.25 0.01 0.02 0.00 0.01 0.14 0.11
9.6: 0.30 0.01 0.03 0.00 0.01 0.16 0.14
9.8: 0.31 0.01 0.03 0.00 0.01 0.16 0.14
10.0: 0.30 0.01 0.03 0.00 0.01 0.15 0.15
10.2: 0.31 0.01 0.03 0.00 0.01 0.16 0.15
10.4: 0.31 0.01 0.03 0.00 0.01 0.16 0.15
10.6: 0.32 0.00 0.03 0.00 0.01 0.17 0.15
10.8: 0.33 0.00 0.03 0.00 0.01 0.17 0.16
11.0: 0.33 0.00 0.03 0.00 0.01 0.17 0.16
11.2: 0.34 0.00 0.03 0.00 0.01 0.17 0.17

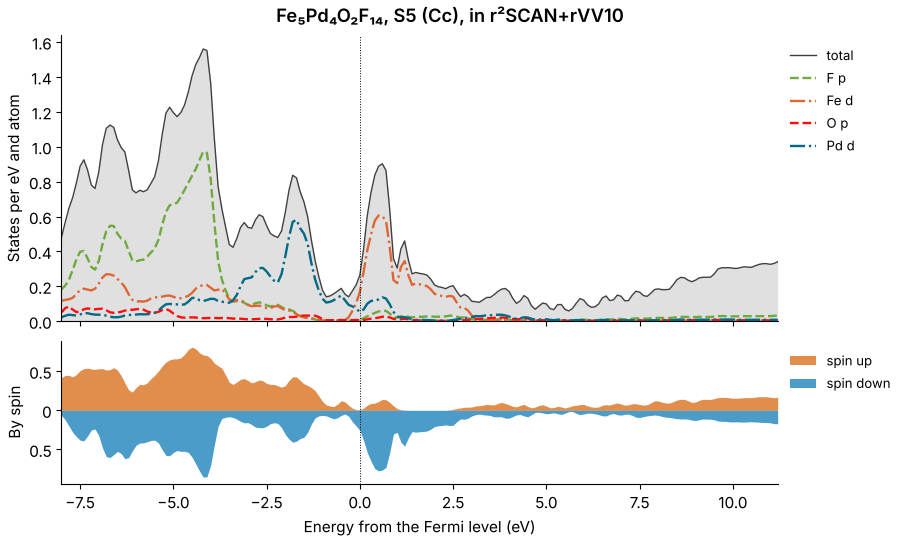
Density of states of S5, smeared by 0.1 eV. It is a metal. No bands along a path were calculated for this cell of 50 atoms.

S6, an ordered state, has 50 atoms in the cell that was calculated.
Its relaxation, from the learned potential's structure, with the volume in Å³/atom, the pressure in GPa, the largest force in eV/Å and the energy in meV/atom above the last step's:
14.021 +1.48 0.236 +5.08
13.783 +1.77 0.240 +3.36
13.584 +1.42 0.198 +1.49
13.460 +0.49 0.098 +0.32
13.545 -0.24 0.078 +0.25
13.605 -0.27 0.054 +0.16
13.605 -0.28 0.054 +0.14
13.393 +0.17 0.048 +0.20
13.517 +0.04 0.016 0.00
Relaxed:
P-1; a 5.376, b 5.448, c 26.561, α 91.9, β 91.6, γ 119.5
Fe 2i 0.905 0.709 0.144
Fe 2i 0.886 0.753 0.644
Fe 2i 0.193 0.363 0.073
Fe 1f 0.500 0.000 0.500
Fe 2i 0.184 0.359 0.573
Fe 1d 0.500 0.000 0.000
Pd 2i 0.630 0.432 0.754
Pd 2i 0.868 0.070 0.248
Pd 2i 0.131 0.432 0.748
Pd 2i 0.358 0.065 0.249
O 2i 0.293 0.273 0.799
O 2i 0.063 0.409 0.297
F 2i 0.694 0.787 0.983
F 2i 0.703 0.397 0.483
F 2i 0.763 0.927 0.463
F 2i 0.617 0.859 0.676
F 2i 0.359 0.759 0.058
F 2i 0.022 0.028 0.906
F 2i 0.873 0.362 0.391
F 2i 0.590 0.543 0.595
F 2i 0.840 0.286 0.038
F 2i 0.293 0.985 0.175
F 2i 0.949 0.545 0.865
F 2i 0.226 0.878 0.442
F 2i 0.543 0.441 0.109
F 2i 0.131 0.143 0.635
Fe has 5 or 6 O/F at 1.88–2.01 Å; Pd has 2 O/F at 1.99–2.03 Å.
By those neighbours, the Fe polyhedra share corners with one another and form sheets; the Pd polyhedra share corners with one another and form isolated groups and sheets. All the bonds between cations and anions together form a three-dimensional network.

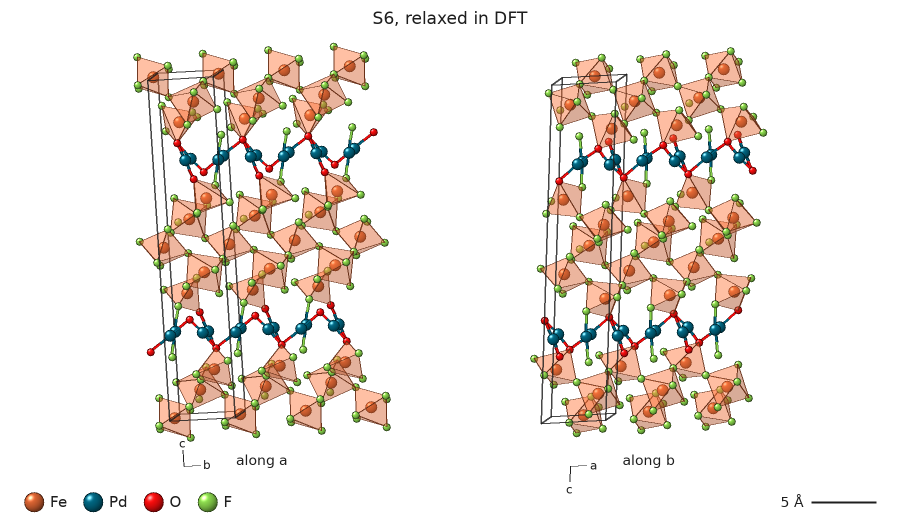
S6, relaxed in DFT, seen along a (left) and along b (right), with its conventional cell outlined. Polyhedra are drawn round Fe.

Volume 13.52 Å³/atom. Energy +1.4 meV/atom above DFT's lowest, where the learned potential had +2.5 above its own lowest of these.
On the final k-mesh, 7×7×2, the largest force is 0.041 eV/Å.
It is a metal, with 0.319 states per eV and atom at the Fermi level (0.020 up and 0.299 down), whose weight in the atoms' spheres is 68% Fe d, 24% Pd d and 4% F p.
The net moment's size is 47.43 μB for the 50 atoms, with O 0.11, F 0.07 to 0.18, Fe 4.08 to 4.26 and Pd -0.12 to -0.01 in the atoms' spheres.
The relaxation and the bands in r²SCAN+rVV10 took 30179 s on 16 CPU cores (AMD EPYC), not counting earlier runs of it.
The density of states per eV and atom, smeared by 0.1 eV, against the energy in eV from the Fermi level. An orbital's share counts only what lies in the atoms' spheres. Energies with no states are left out. Columns: total, O p, F p, Fe d, Pd d, up, down.
-8.0: 0.46 0.05 0.18 0.11 0.02 0.39 0.07
-7.8: 0.64 0.08 0.23 0.13 0.04 0.44 0.19
-7.6: 0.79 0.05 0.36 0.16 0.03 0.47 0.32
-7.4: 0.92 0.06 0.41 0.19 0.04 0.55 0.37
-7.2: 0.80 0.08 0.31 0.18 0.05 0.52 0.27
-7.0: 0.88 0.08 0.35 0.22 0.04 0.54 0.34
-6.8: 1.11 0.06 0.52 0.27 0.03 0.52 0.60
-6.6: 1.09 0.05 0.53 0.26 0.02 0.53 0.56
-6.4: 1.02 0.06 0.48 0.23 0.03 0.46 0.56
-6.2: 0.83 0.06 0.39 0.15 0.03 0.25 0.57
-6.0: 0.74 0.07 0.35 0.11 0.04 0.29 0.45
-5.8: 0.68 0.05 0.33 0.10 0.03 0.28 0.40
-5.6: 0.85 0.05 0.43 0.14 0.05 0.46 0.39
-5.4: 0.97 0.06 0.49 0.15 0.07 0.54 0.43
-5.2: 1.17 0.07 0.61 0.14 0.10 0.59 0.58
-5.0: 1.19 0.04 0.67 0.14 0.10 0.65 0.54
-4.8: 1.22 0.02 0.73 0.13 0.10 0.68 0.53
-4.6: 1.31 0.02 0.79 0.14 0.11 0.77 0.53
-4.4: 1.45 0.02 0.86 0.18 0.13 0.77 0.68
-4.2: 1.58 0.02 0.99 0.21 0.12 0.71 0.87
-4.0: 1.36 0.02 0.81 0.20 0.13 0.67 0.69
-3.8: 0.75 0.02 0.33 0.18 0.11 0.57 0.19
-3.6: 0.54 0.02 0.17 0.16 0.11 0.45 0.09
-3.4: 0.43 0.02 0.11 0.12 0.12 0.34 0.10
-3.2: 0.53 0.01 0.11 0.12 0.20 0.39 0.14
-3.0: 0.54 0.01 0.09 0.09 0.25 0.37 0.17
-2.8: 0.57 0.01 0.10 0.09 0.27 0.36 0.21
-2.6: 0.60 0.01 0.10 0.09 0.30 0.38 0.22
-2.4: 0.50 0.01 0.09 0.08 0.25 0.34 0.16
-2.2: 0.48 0.01 0.09 0.09 0.23 0.31 0.17
-2.0: 0.63 0.02 0.07 0.06 0.38 0.31 0.32
-1.8: 0.82 0.02 0.06 0.05 0.56 0.43 0.38
-1.6: 0.71 0.03 0.03 0.03 0.52 0.36 0.35
-1.4: 0.63 0.03 0.02 0.02 0.47 0.33 0.30
-1.2: 0.35 0.03 0.01 0.01 0.24 0.25 0.10
-1.0: 0.18 0.01 0.00 0.00 0.13 0.11 0.06
-0.8: 0.14 0.01 0.00 0.01 0.11 0.05 0.09
-0.6: 0.17 0.01 0.00 0.00 0.14 0.08 0.10
-0.4: 0.15 0.01 0.00 0.01 0.12 0.11 0.05
-0.2: 0.18 0.01 0.00 0.06 0.09 0.03 0.15
0.0: 0.28 0.01 0.01 0.18 0.06 0.01 0.27
0.2: 0.62 0.01 0.03 0.42 0.10 0.07 0.56
0.4: 0.85 0.02 0.05 0.58 0.12 0.10 0.75
0.6: 0.89 0.02 0.06 0.59 0.13 0.14 0.75
0.8: 0.62 0.02 0.04 0.41 0.10 0.10 0.52
1.0: 0.33 0.01 0.02 0.24 0.03 0.02 0.31
1.2: 0.43 0.01 0.03 0.32 0.02 0.00 0.43
1.4: 0.29 0.01 0.02 0.22 0.01 0.00 0.29
1.6: 0.28 0.01 0.03 0.21 0.01 0.00 0.28
1.8: 0.25 0.00 0.03 0.19 0.01 0.00 0.25
2.0: 0.21 0.00 0.03 0.16 0.00 0.00 0.21
2.2: 0.19 0.00 0.03 0.14 0.00 0.00 0.19
2.4: 0.20 0.00 0.03 0.14 0.00 0.00 0.19
2.6: 0.17 0.00 0.03 0.10 0.01 0.02 0.14
2.8: 0.16 0.01 0.02 0.08 0.02 0.04 0.12
3.0: 0.11 0.01 0.01 0.03 0.02 0.04 0.07
3.2: 0.11 0.01 0.01 0.01 0.03 0.06 0.05
3.4: 0.14 0.02 0.01 0.01 0.04 0.08 0.06
3.6: 0.15 0.02 0.01 0.01 0.03 0.07 0.09
3.8: 0.19 0.02 0.01 0.01 0.04 0.10 0.08
4.0: 0.18 0.02 0.01 0.01 0.03 0.07 0.11
4.2: 0.09 0.01 0.00 0.00 0.01 0.04 0.05
4.4: 0.15 0.02 0.00 0.00 0.02 0.08 0.07
4.6: 0.09 0.01 0.00 0.00 0.01 0.04 0.06
4.8: 0.09 0.00 0.00 0.00 0.01 0.06 0.02
5.0: 0.10 0.01 0.00 0.00 0.01 0.05 0.04
5.2: 0.07 0.00 0.00 0.00 0.01 0.04 0.04
5.4: 0.10 0.01 0.00 0.00 0.01 0.04 0.05
5.6: 0.06 0.00 0.00 0.00 0.00 0.04 0.01
5.8: 0.11 0.00 0.01 0.00 0.01 0.07 0.04
6.0: 0.12 0.00 0.01 0.00 0.01 0.07 0.05
6.2: 0.08 0.00 0.01 0.00 0.00 0.04 0.04
6.4: 0.11 0.00 0.01 0.00 0.01 0.05 0.06
6.6: 0.14 0.00 0.01 0.00 0.01 0.07 0.07
6.8: 0.13 0.00 0.01 0.00 0.01 0.09 0.05
7.0: 0.14 0.00 0.01 0.00 0.01 0.08 0.06
7.2: 0.13 0.00 0.01 0.00 0.00 0.07 0.05
7.4: 0.18 0.00 0.02 0.00 0.01 0.09 0.09
7.6: 0.14 0.00 0.01 0.00 0.00 0.07 0.08
7.8: 0.17 0.00 0.02 0.00 0.01 0.10 0.07
8.0: 0.19 0.00 0.02 0.00 0.01 0.11 0.07
8.2: 0.18 0.00 0.02 0.00 0.01 0.10 0.08
8.4: 0.21 0.01 0.02 0.00 0.01 0.11 0.10
8.6: 0.23 0.01 0.02 0.00 0.01 0.13 0.10
8.8: 0.24 0.01 0.02 0.00 0.01 0.11 0.13
9.0: 0.25 0.01 0.02 0.00 0.01 0.13 0.12
9.2: 0.25 0.01 0.02 0.00 0.01 0.14 0.11
9.4: 0.26 0.01 0.03 0.00 0.01 0.14 0.12
9.6: 0.29 0.01 0.03 0.00 0.01 0.16 0.13
9.8: 0.32 0.01 0.03 0.00 0.01 0.17 0.15
10.0: 0.30 0.01 0.03 0.00 0.01 0.15 0.15
10.2: 0.31 0.01 0.03 0.00 0.01 0.16 0.15
10.4: 0.30 0.00 0.03 0.00 0.01 0.15 0.14
10.6: 0.31 0.00 0.03 0.00 0.01 0.17 0.14
10.8: 0.32 0.00 0.03 0.00 0.01 0.17 0.16
11.0: 0.34 0.00 0.03 0.00 0.01 0.18 0.16

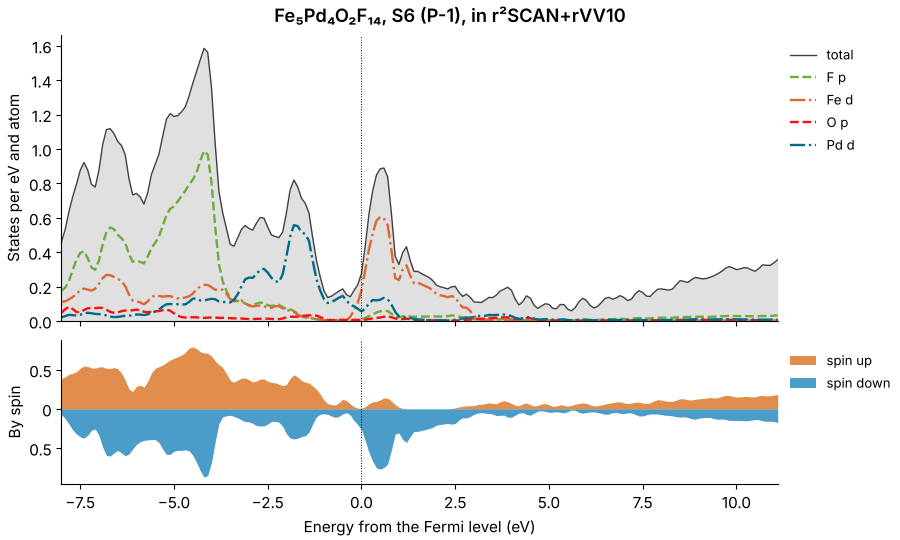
Density of states of S6, smeared by 0.1 eV. It is a metal. No bands along a path were calculated for this cell of 50 atoms.

S7, an ordered state, has 50 atoms in the cell that was calculated.
Its relaxation, from the learned potential's structure, with the volume in Å³/atom, the pressure in GPa, the largest force in eV/Å and the energy in meV/atom above the last step's:
14.228 +1.50 0.231 +4.87
13.970 +1.75 0.233 +3.23
13.970 +1.90 0.235 +3.23
13.725 +2.19 0.230 +2.44
13.541 +1.57 0.170 +1.19
13.851 -0.70 0.092 +0.40
13.779 -0.16 0.043 +0.09
13.649 +0.50 0.039 +0.12
13.724 +0.11 0.019 0.00
Relaxed:
P1; a 5.390, b 5.401, c 26.878, α 88.3, β 86.3, γ 61.5
Fe 0.044 0.193 0.617
Fe 0.529 0.863 0.901
Fe 0.979 0.026 0.110
Fe 0.539 0.672 0.403
Fe 0.648 0.871 0.687
Fe 0.267 0.374 0.254
Fe 0.630 0.706 0.181
Fe 0.927 0.186 0.831
Fe 0.288 0.528 0.759
Fe 0.893 0.031 0.329
Pd 0.842 0.089 0.003
Pd 0.209 0.998 0.511
Pd 0.345 0.088 0.007
Pd 0.712 0.996 0.512
Pd 0.842 0.585 0.009
Pd 0.217 0.495 0.510
Pd 0.711 0.498 0.513
Pd 0.338 0.600 0.006
O 0.686 0.903 0.960
O 0.869 0.172 0.559
O 0.552 0.823 0.465
O 0.000 0.239 0.054
F 0.685 0.322 0.776
F 0.042 0.198 0.279
F 0.504 0.248 0.311
F 0.725 0.872 0.120
F 0.363 0.800 0.722
F 0.645 0.113 0.866
F 0.278 0.840 0.354
F 0.706 0.373 0.143
F 0.409 0.271 0.701
F 0.213 0.256 0.796
F 0.932 0.941 0.652
F 0.139 0.111 0.893
F 0.822 0.313 0.381
F 0.254 0.651 0.080
F 0.829 0.477 0.664
F 0.986 0.717 0.287
F 0.167 0.786 0.816
F 0.026 0.521 0.196
F 0.549 0.042 0.218
F 0.156 0.463 0.583
F 0.483 0.571 0.235
F 0.891 0.736 0.742
F 0.435 0.946 0.625
F 0.415 0.590 0.933
F 0.236 0.929 0.160
F 0.769 0.840 0.378
F 0.294 0.523 0.436
F 0.749 0.579 0.854
Fe has 5 or 6 O/F at 1.88–2.01 Å; Pd has 2 O/F at 1.99–2.05 Å.
By those neighbours, the Fe polyhedra share corners with one another and form sheets; the Pd polyhedra share corners with one another and form isolated groups and sheets. All the bonds between cations and anions together form a three-dimensional network.

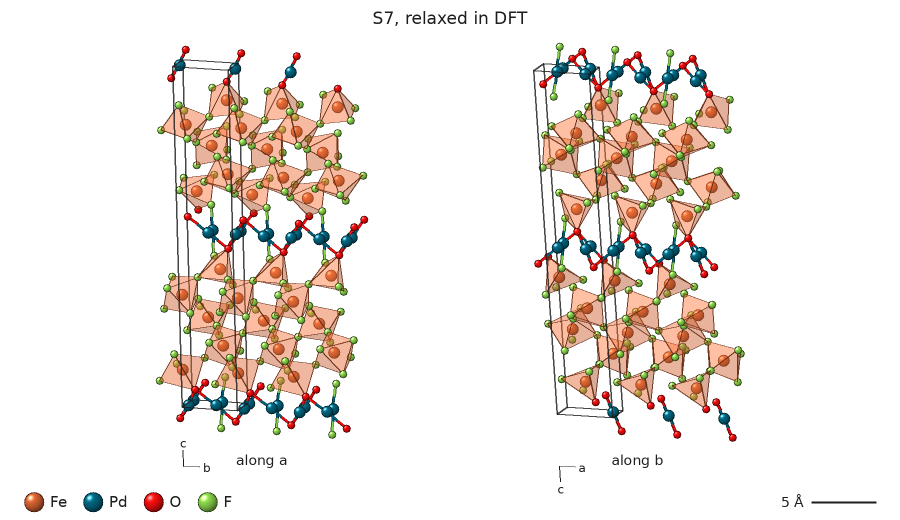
S7, relaxed in DFT, seen along a (left) and along b (right), with its conventional cell outlined. Polyhedra are drawn round Fe.

Volume 13.72 Å³/atom. Energy +4.4 meV/atom above DFT's lowest, where the learned potential had +3.1 above its own lowest of these.
On the final k-mesh, 7×7×2, the largest force is 0.040 eV/Å.
It is a metal, with 0.324 states per eV and atom at the Fermi level (0.021 up and 0.303 down), whose weight in the atoms' spheres is 68% Fe d, 25% Pd d and 4% F p.
The net moment's size is 47.43 μB for the 50 atoms, with O 0.10 to 0.11, F 0.07 to 0.18, Fe 4.08 to 4.27 and Pd -0.18 to -0.01 in the atoms' spheres.
The relaxation and the bands in r²SCAN+rVV10 took 40158 s on 16 CPU cores (AMD EPYC), not counting earlier runs of it.
The density of states per eV and atom, smeared by 0.1 eV, against the energy in eV from the Fermi level. An orbital's share counts only what lies in the atoms' spheres. Energies with no states are left out. Columns: total, O p, F p, Fe d, Pd d, up, down.
-8.0: 0.46 0.05 0.18 0.11 0.02 0.38 0.09
-7.8: 0.62 0.08 0.24 0.12 0.03 0.41 0.21
-7.6: 0.80 0.06 0.35 0.16 0.03 0.49 0.31
-7.4: 0.91 0.06 0.39 0.19 0.04 0.55 0.35
-7.2: 0.83 0.09 0.32 0.18 0.05 0.55 0.28
-7.0: 0.92 0.08 0.37 0.22 0.04 0.53 0.39
-6.8: 1.12 0.06 0.52 0.28 0.03 0.53 0.59
-6.6: 1.06 0.05 0.52 0.25 0.02 0.50 0.56
-6.4: 0.97 0.05 0.47 0.22 0.02 0.43 0.54
-6.2: 0.80 0.05 0.38 0.16 0.03 0.27 0.53
-6.0: 0.73 0.06 0.35 0.11 0.04 0.27 0.46
-5.8: 0.70 0.05 0.34 0.11 0.04 0.30 0.40
-5.6: 0.82 0.05 0.41 0.13 0.05 0.43 0.40
-5.4: 0.96 0.06 0.49 0.14 0.07 0.53 0.43
-5.2: 1.12 0.06 0.59 0.13 0.09 0.57 0.55
-5.0: 1.17 0.05 0.67 0.13 0.09 0.62 0.55
-4.8: 1.23 0.03 0.74 0.13 0.10 0.68 0.55
-4.6: 1.36 0.02 0.83 0.16 0.11 0.81 0.55
-4.4: 1.48 0.02 0.88 0.19 0.13 0.79 0.68
-4.2: 1.59 0.02 0.98 0.21 0.12 0.74 0.85
-4.0: 1.35 0.02 0.78 0.21 0.13 0.72 0.63
-3.8: 0.78 0.02 0.35 0.18 0.12 0.57 0.22
-3.6: 0.52 0.02 0.17 0.15 0.11 0.42 0.10
-3.4: 0.43 0.01 0.11 0.11 0.13 0.34 0.10
-3.2: 0.52 0.01 0.11 0.11 0.21 0.38 0.14
-3.0: 0.52 0.01 0.09 0.09 0.24 0.36 0.16
-2.8: 0.55 0.01 0.09 0.08 0.27 0.34 0.21
-2.6: 0.60 0.01 0.10 0.09 0.31 0.38 0.22
-2.4: 0.49 0.01 0.09 0.08 0.25 0.34 0.15
-2.2: 0.47 0.01 0.09 0.08 0.23 0.30 0.18
-2.0: 0.66 0.02 0.07 0.07 0.40 0.32 0.34
-1.8: 0.81 0.03 0.06 0.06 0.55 0.45 0.37
-1.6: 0.69 0.03 0.03 0.03 0.50 0.34 0.34
-1.4: 0.66 0.03 0.02 0.02 0.49 0.34 0.32
-1.2: 0.36 0.03 0.01 0.01 0.25 0.25 0.11
-1.0: 0.18 0.01 0.00 0.01 0.13 0.12 0.06
-0.8: 0.15 0.01 0.00 0.00 0.11 0.06 0.09
-0.6: 0.17 0.01 0.00 0.00 0.13 0.08 0.09
-0.4: 0.15 0.01 0.00 0.01 0.12 0.10 0.05
-0.2: 0.17 0.01 0.00 0.06 0.08 0.03 0.14
0.0: 0.29 0.01 0.01 0.18 0.06 0.01 0.28
0.2: 0.60 0.01 0.03 0.40 0.10 0.06 0.54
0.4: 0.85 0.02 0.05 0.58 0.12 0.10 0.75
0.6: 0.89 0.02 0.06 0.61 0.13 0.14 0.76
0.8: 0.64 0.02 0.04 0.43 0.09 0.10 0.54
1.0: 0.37 0.01 0.02 0.26 0.03 0.02 0.35
1.2: 0.39 0.01 0.03 0.30 0.02 0.00 0.39
1.4: 0.28 0.01 0.02 0.22 0.01 0.00 0.28
1.6: 0.26 0.01 0.02 0.20 0.01 0.00 0.26
1.8: 0.25 0.00 0.03 0.19 0.01 0.00 0.25
2.0: 0.18 0.00 0.02 0.14 0.00 0.00 0.18
2.2: 0.22 0.00 0.03 0.16 0.00 0.00 0.22
2.4: 0.18 0.00 0.03 0.13 0.00 0.00 0.18
2.6: 0.16 0.00 0.03 0.10 0.01 0.02 0.14
2.8: 0.17 0.01 0.02 0.09 0.02 0.04 0.13
3.0: 0.11 0.01 0.01 0.03 0.02 0.04 0.07
3.2: 0.11 0.01 0.01 0.01 0.03 0.07 0.05
3.4: 0.13 0.02 0.01 0.01 0.03 0.07 0.06
3.6: 0.15 0.02 0.01 0.01 0.04 0.07 0.08
3.8: 0.19 0.02 0.01 0.01 0.04 0.11 0.08
4.0: 0.18 0.02 0.01 0.01 0.03 0.07 0.11
4.2: 0.10 0.01 0.00 0.00 0.01 0.04 0.06
4.4: 0.14 0.02 0.00 0.00 0.02 0.08 0.06
4.6: 0.10 0.01 0.00 0.00 0.02 0.04 0.06
4.8: 0.09 0.00 0.00 0.00 0.01 0.06 0.02
5.0: 0.09 0.01 0.00 0.00 0.01 0.04 0.05
5.2: 0.08 0.00 0.00 0.00 0.01 0.04 0.03
5.4: 0.10 0.01 0.00 0.00 0.01 0.05 0.05
5.6: 0.07 0.00 0.00 0.00 0.00 0.05 0.02
5.8: 0.13 0.00 0.01 0.00 0.01 0.07 0.06
6.0: 0.10 0.00 0.01 0.00 0.00 0.06 0.04
6.2: 0.08 0.00 0.01 0.00 0.00 0.04 0.04
6.4: 0.12 0.00 0.01 0.00 0.01 0.05 0.07
6.6: 0.13 0.00 0.01 0.00 0.01 0.08 0.05
6.8: 0.14 0.00 0.01 0.00 0.01 0.09 0.05
7.0: 0.13 0.00 0.01 0.00 0.01 0.07 0.06
7.2: 0.15 0.00 0.01 0.00 0.01 0.08 0.07
7.4: 0.18 0.00 0.02 0.00 0.01 0.08 0.09
7.6: 0.15 0.00 0.01 0.00 0.00 0.08 0.07
7.8: 0.17 0.00 0.02 0.00 0.00 0.10 0.07
8.0: 0.19 0.00 0.02 0.00 0.01 0.11 0.08
8.2: 0.19 0.01 0.02 0.00 0.01 0.10 0.09
8.4: 0.21 0.01 0.02 0.00 0.01 0.11 0.10
8.6: 0.23 0.01 0.02 0.00 0.01 0.12 0.11
8.8: 0.25 0.01 0.02 0.00 0.01 0.13 0.12
9.0: 0.26 0.01 0.03 0.00 0.01 0.14 0.12
9.2: 0.26 0.01 0.03 0.00 0.01 0.14 0.12
9.4: 0.26 0.01 0.02 0.00 0.01 0.13 0.12
9.6: 0.30 0.01 0.03 0.00 0.01 0.17 0.13
9.8: 0.31 0.01 0.03 0.00 0.01 0.16 0.15
10.0: 0.32 0.01 0.03 0.00 0.01 0.16 0.15
10.2: 0.29 0.01 0.03 0.00 0.01 0.15 0.14
10.4: 0.31 0.01 0.03 0.00 0.01 0.16 0.14
10.6: 0.31 0.00 0.03 0.00 0.01 0.16 0.15
10.8: 0.32 0.00 0.03 0.00 0.01 0.17 0.15
11.0: 0.36 0.00 0.03 0.00 0.01 0.18 0.17

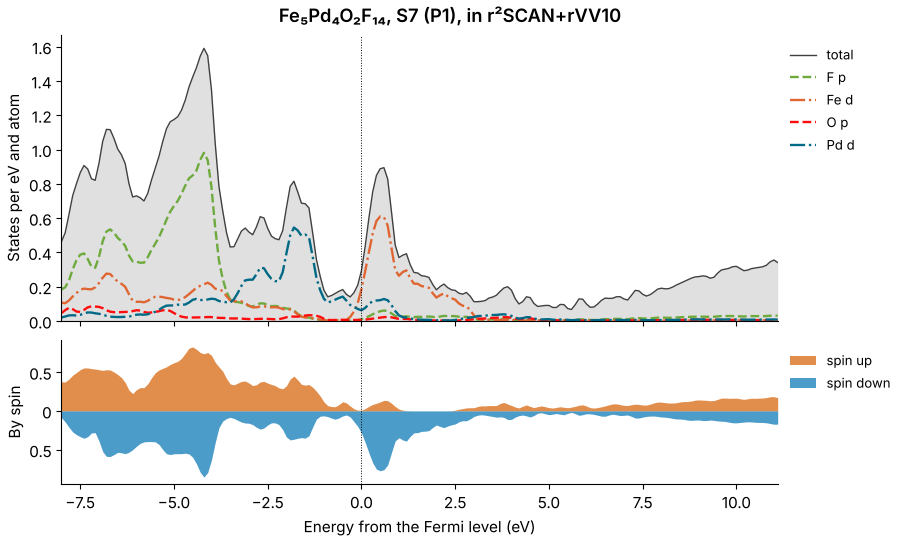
Density of states of S7, smeared by 0.1 eV. It is a metal. No bands along a path were calculated for this cell of 50 atoms.

S8, an ordered state, has 50 atoms in the cell that was calculated.
Its relaxation, from the learned potential's structure, with the volume in Å³/atom, the pressure in GPa, the largest force in eV/Å and the energy in meV/atom above the last step's:
14.385 +1.49 0.226 +4.59
14.099 +1.83 0.226 +3.12
13.835 +1.35 0.185 +1.70
13.835 +1.36 0.184 +1.71
14.093 +0.66 0.187 +1.59
13.977 +0.26 0.104 +0.39
13.913 -0.06 0.065 +0.16
13.969 -0.02 0.041 +0.03
14.013 -0.01 0.032 0.00
Relaxed:
P1; a 5.359, b 5.428, c 27.498, α 85.3, β 88.3, γ 61.5
Fe 0.829 0.923 0.382
Fe 0.141 0.483 0.102
Fe 0.970 0.997 0.894
Fe 0.263 0.516 0.591
Fe 0.147 0.333 0.313
Fe 0.607 0.767 0.742
Fe 0.287 0.393 0.818
Fe 0.822 0.075 0.172
Fe 0.484 0.704 0.242
Fe 0.924 0.146 0.665
Pd 0.915 0.183 0.001
Pd 0.036 0.724 0.487
Pd 0.914 0.682 0.998
Pd 0.036 0.223 0.487
Pd 0.418 0.183 0.996
Pd 0.538 0.722 0.485
Pd 0.535 0.223 0.487
Pd 0.404 0.685 0.000
O 0.100 0.336 0.045
O 0.860 0.069 0.441
O 0.211 0.379 0.533
O 0.763 0.030 0.952
F 0.691 0.313 0.225
F 0.855 0.863 0.701
F 0.279 0.008 0.699
F 0.187 0.140 0.858
F 0.216 0.619 0.279
F 0.894 0.357 0.137
F 0.104 0.880 0.614
F 0.626 0.270 0.860
F 0.745 0.574 0.299
F 0.753 0.789 0.206
F 0.075 0.052 0.349
F 0.891 0.867 0.112
F 0.576 0.241 0.627
F 0.351 0.766 0.928
F 0.544 0.146 0.336
F 0.517 0.094 0.778
F 0.223 0.834 0.186
F 0.942 0.515 0.781
F 0.685 0.441 0.706
F 0.564 0.796 0.413
F 0.361 0.677 0.785
F 0.276 0.095 0.260
F 0.082 0.540 0.373
F 0.413 0.603 0.072
F 0.031 0.672 0.865
F 0.998 0.422 0.627
F 0.521 0.645 0.557
F 0.426 0.259 0.149
Fe has 5 or 6 O/F at 1.87–2.04 Å; Pd has 2 O/F at 1.98–2.05 Å; Pd–Pd contacts of 2.63 Å.
By those neighbours, the Fe polyhedra share corners with one another and form sheets; the Pd polyhedra share corners with one another and form isolated groups and sheets. All the bonds between cations and anions together form a three-dimensional network.

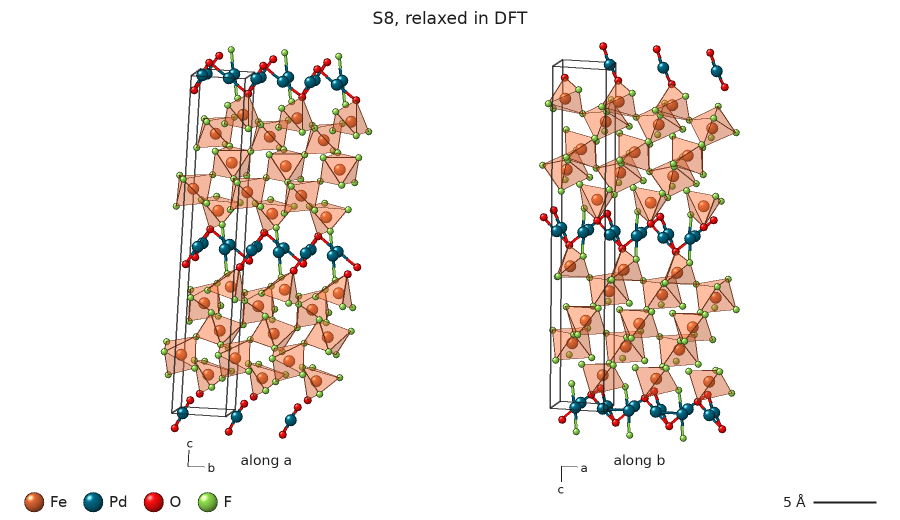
S8, relaxed in DFT, seen along a (left) and along b (right), with its conventional cell outlined. Polyhedra are drawn round Fe.

Volume 14.01 Å³/atom. Energy +7.2 meV/atom above DFT's lowest, where the learned potential had +4.3 above its own lowest of these.
On the final k-mesh, 7×7×2, the largest force is 0.049 eV/Å.
It is a metal, with 0.306 states per eV and atom at the Fermi level (0.020 up and 0.286 down), whose weight in the atoms' spheres is 68% Fe d, 25% Pd d and 4% F p.
The net moment's size is 47.42 μB for the 50 atoms, with O 0.10, F 0.06 to 0.18, Fe 4.08 to 4.27 and Pd -0.18 to 0.00 in the atoms' spheres.
The relaxation and the bands in r²SCAN+rVV10 took 42582 s on 16 CPU cores (AMD EPYC), not counting earlier runs of it.
The density of states per eV and atom, smeared by 0.1 eV, against the energy in eV from the Fermi level. An orbital's share counts only what lies in the atoms' spheres. Energies with no states are left out. Columns: total, O p, F p, Fe d, Pd d, up, down.
-8.0: 0.46 0.04 0.19 0.10 0.02 0.36 0.10
-7.8: 0.58 0.07 0.23 0.10 0.03 0.36 0.22
-7.6: 0.77 0.06 0.34 0.16 0.03 0.48 0.28
-7.4: 0.88 0.06 0.39 0.19 0.04 0.57 0.31
-7.2: 0.82 0.08 0.31 0.19 0.05 0.55 0.27
-7.0: 0.95 0.09 0.37 0.23 0.05 0.55 0.40
-6.8: 1.14 0.07 0.53 0.28 0.03 0.53 0.61
-6.6: 1.05 0.05 0.51 0.25 0.02 0.49 0.56
-6.4: 0.97 0.05 0.46 0.22 0.02 0.45 0.52
-6.2: 0.77 0.05 0.36 0.16 0.03 0.28 0.49
-6.0: 0.68 0.06 0.33 0.10 0.03 0.22 0.46
-5.8: 0.72 0.05 0.35 0.11 0.04 0.31 0.41
-5.6: 0.79 0.05 0.40 0.13 0.05 0.40 0.39
-5.4: 0.94 0.06 0.48 0.14 0.07 0.52 0.43
-5.2: 1.11 0.07 0.58 0.13 0.09 0.57 0.54
-5.0: 1.18 0.05 0.66 0.13 0.09 0.61 0.57
-4.8: 1.25 0.03 0.75 0.13 0.10 0.69 0.56
-4.6: 1.36 0.02 0.83 0.15 0.10 0.79 0.56
-4.4: 1.49 0.02 0.90 0.18 0.13 0.79 0.70
-4.2: 1.62 0.02 1.01 0.22 0.12 0.77 0.85
-4.0: 1.43 0.02 0.82 0.24 0.13 0.80 0.63
-3.8: 0.83 0.02 0.39 0.18 0.12 0.57 0.27
-3.6: 0.52 0.02 0.17 0.14 0.11 0.42 0.10
-3.4: 0.45 0.02 0.12 0.12 0.13 0.35 0.10
-3.2: 0.50 0.01 0.10 0.11 0.20 0.37 0.14
-3.0: 0.49 0.01 0.08 0.08 0.23 0.34 0.15
-2.8: 0.53 0.01 0.09 0.08 0.25 0.33 0.20
-2.6: 0.60 0.01 0.10 0.08 0.31 0.37 0.22
-2.4: 0.49 0.01 0.08 0.08 0.25 0.34 0.15
-2.2: 0.49 0.01 0.09 0.08 0.24 0.30 0.18
-2.0: 0.63 0.02 0.07 0.06 0.37 0.31 0.32
-1.8: 0.82 0.03 0.07 0.06 0.54 0.45 0.37
-1.6: 0.70 0.03 0.03 0.03 0.50 0.35 0.35
-1.4: 0.68 0.03 0.02 0.02 0.51 0.35 0.34
-1.2: 0.38 0.03 0.01 0.01 0.26 0.26 0.11
-1.0: 0.18 0.01 0.00 0.01 0.13 0.12 0.06
-0.8: 0.15 0.01 0.00 0.00 0.11 0.05 0.09
-0.6: 0.17 0.01 0.00 0.01 0.13 0.08 0.09
-0.4: 0.16 0.01 0.00 0.01 0.12 0.10 0.05
-0.2: 0.17 0.01 0.00 0.06 0.09 0.03 0.14
0.0: 0.27 0.01 0.01 0.17 0.06 0.01 0.27
0.2: 0.56 0.01 0.03 0.37 0.09 0.06 0.50
0.4: 0.81 0.02 0.05 0.56 0.11 0.09 0.72
0.6: 0.94 0.02 0.06 0.64 0.13 0.13 0.80
0.8: 0.68 0.02 0.05 0.45 0.10 0.11 0.57
1.0: 0.38 0.01 0.02 0.26 0.04 0.03 0.35
1.2: 0.38 0.01 0.03 0.28 0.02 0.00 0.37
1.4: 0.30 0.01 0.02 0.23 0.01 0.00 0.30
1.6: 0.27 0.01 0.02 0.21 0.01 0.00 0.27
1.8: 0.23 0.00 0.02 0.18 0.01 0.00 0.23
2.0: 0.19 0.00 0.02 0.14 0.00 0.00 0.19
2.2: 0.20 0.00 0.03 0.15 0.00 0.00 0.20
2.4: 0.19 0.00 0.03 0.13 0.00 0.00 0.18
2.6: 0.16 0.00 0.02 0.10 0.01 0.02 0.14
2.8: 0.17 0.01 0.03 0.09 0.02 0.04 0.13
3.0: 0.13 0.01 0.01 0.05 0.02 0.04 0.09
3.2: 0.12 0.01 0.01 0.01 0.03 0.07 0.05
3.4: 0.13 0.02 0.01 0.01 0.03 0.06 0.07
3.6: 0.15 0.02 0.01 0.01 0.04 0.07 0.08
3.8: 0.19 0.02 0.01 0.01 0.04 0.11 0.08
4.0: 0.19 0.02 0.01 0.01 0.03 0.08 0.12
4.2: 0.11 0.01 0.00 0.00 0.02 0.04 0.07
4.4: 0.14 0.02 0.00 0.00 0.02 0.07 0.07
4.6: 0.10 0.01 0.00 0.00 0.01 0.05 0.05
4.8: 0.08 0.00 0.00 0.00 0.01 0.05 0.03
5.0: 0.09 0.00 0.00 0.00 0.01 0.04 0.05
5.2: 0.09 0.00 0.00 0.00 0.01 0.05 0.04
5.4: 0.10 0.01 0.00 0.00 0.01 0.06 0.04
5.6: 0.08 0.00 0.00 0.00 0.01 0.05 0.03
5.8: 0.13 0.00 0.01 0.00 0.01 0.07 0.06
6.0: 0.08 0.00 0.01 0.00 0.00 0.05 0.03
6.2: 0.09 0.00 0.01 0.00 0.00 0.04 0.05
6.4: 0.14 0.00 0.01 0.00 0.01 0.06 0.07
6.6: 0.13 0.00 0.01 0.00 0.01 0.08 0.05
6.8: 0.15 0.00 0.01 0.00 0.01 0.09 0.06
7.0: 0.13 0.00 0.01 0.00 0.01 0.07 0.05
7.2: 0.17 0.00 0.02 0.00 0.01 0.09 0.08
7.4: 0.16 0.00 0.01 0.00 0.01 0.08 0.08
7.6: 0.16 0.00 0.02 0.00 0.01 0.08 0.08
7.8: 0.19 0.00 0.02 0.00 0.01 0.12 0.07
8.0: 0.18 0.00 0.02 0.00 0.01 0.10 0.08
8.2: 0.20 0.01 0.02 0.00 0.01 0.11 0.09
8.4: 0.23 0.01 0.02 0.00 0.01 0.12 0.11
8.6: 0.23 0.01 0.02 0.00 0.01 0.11 0.11
8.8: 0.26 0.01 0.03 0.00 0.01 0.13 0.13
9.0: 0.27 0.01 0.03 0.00 0.01 0.15 0.12
9.2: 0.25 0.01 0.02 0.00 0.01 0.14 0.12
9.4: 0.27 0.01 0.03 0.00 0.01 0.15 0.13
9.6: 0.31 0.01 0.03 0.00 0.01 0.17 0.14
9.8: 0.31 0.01 0.03 0.00 0.01 0.16 0.14
10.0: 0.30 0.01 0.03 0.00 0.01 0.15 0.15
10.2: 0.31 0.01 0.03 0.00 0.01 0.16 0.14
10.4: 0.30 0.00 0.03 0.00 0.01 0.16 0.14
10.6: 0.31 0.00 0.03 0.00 0.01 0.17 0.14
10.8: 0.32 0.00 0.03 0.00 0.01 0.17 0.16
11.0: 0.34 0.00 0.03 0.00 0.01 0.17 0.17

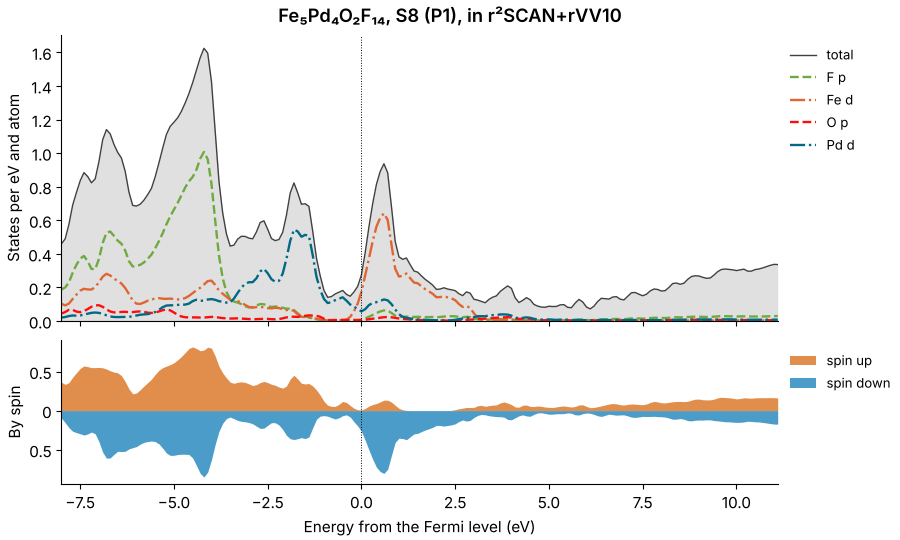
Density of states of S8, smeared by 0.1 eV. It is a metal. No bands along a path were calculated for this cell of 50 atoms.
